# The electronic structure of CsPoF3, state by state

The nominal charges in CsPoF3 are Cs +1, Po +2 and F -1. A search with the open learned potential PET-MAD (pet-mad-s v1.6.0), an open potential that learned r²SCAN found its low states, of which a few were chosen to stand for the rest. The states were relaxed in DFT (VASP 6.6.1, r²SCAN+rVV10, PAW, a cutoff of 600 eV, no spin-orbit coupling and no U), keeping their symmetry. They were picked by the potential's energies, as the lowest states of the close polymorphs and of some unlike ones, so some low states are left out. The relaxations used a coarser k-mesh than the final energies and bands. A structure is given by its space group, its conventional cell in Å and degrees, and one atom of each site, with its Wyckoff position and fractional coordinates. Wave vectors and meshes refer to the primitive cell that was calculated, which isn't always the one printed. An atom's neighbours are those within 1.2 times the distance of its nearest, with each distance scaled by the two atoms' covalent radii, and any within the sum of those radii.

S1, an ordered state, has 40 atoms in the cell that was calculated.
The relaxation didn't finish. Its last structure:
P1; a 8.983, b 9.220, c 12.587, α 109.8, β 92.6, γ 91.4
Cs 0.757 0.756 0.256
Cs 0.271 0.758 0.260
Cs 0.036 0.649 0.570
Cs 0.983 0.849 0.946
Cs 0.252 0.254 0.252
Cs 0.767 0.258 0.261
Cs 0.540 0.165 0.569
Cs 0.487 0.366 0.944
Po 0.069 0.395 0.782
Po 0.930 0.089 0.733
Po 0.989 0.414 0.043
Po 0.592 0.921 0.782
Po 0.446 0.617 0.731
Po 0.532 0.599 0.471
Po 0.500 0.915 0.040
Po 0.027 0.099 0.475
F 0.028 0.316 0.449
F 0.224 0.424 0.078
F 0.022 0.858 0.435
F 0.762 0.425 0.084
F 0.759 0.588 0.432
F 0.009 0.656 0.092
F 0.297 0.588 0.434
F 0.990 0.195 0.066
F 0.650 0.525 0.630
F 0.865 0.485 0.886
F 0.517 0.531 0.297
F 0.007 0.482 0.217
F 0.532 0.818 0.448
F 0.730 0.932 0.085
F 0.512 0.356 0.421
F 0.269 0.930 0.068
F 0.256 0.080 0.444
F 0.503 0.155 0.079
F 0.797 0.084 0.433
F 0.499 0.697 0.067
F 0.284 0.320 0.708
F 0.227 0.691 0.799
F 0.018 0.025 0.301
F 0.505 0.990 0.215
Cs has 5 to 12 F at 2.87–3.35 Å; Po has 0 to 5 F at 2.06–2.30 Å.
By those neighbours, the Cs polyhedra share corners, edges and faces with one another and form a three-dimensional network; no two Po share an anion. All the bonds between cations and anions together form isolated groups and a three-dimensional network.
Volume 24.48 Å³/atom. Energy +25.5 meV/atom above DFT's lowest, where the learned potential had 0.0 above its own lowest of these.
On the final k-mesh, 3×3×2, the largest force is 0.075 eV/Å.
The gap is 1.68 eV, and direct to within 0.005 eV.
The valence top lies at k = (0.333, 0.000, 0.500) in the calculated cell's axes, and is, by the weights at the k-mesh's own edge, 81% Po p and 13% F p. Its inverse masses along x, y and z are 0.13, 0.07 and 0.03 per electron mass.
The conduction bottom lies at k = (0.333, 0.000, 0.000) in the calculated cell's axes, and is, by the weights at the k-mesh's own edge, 71% Po p, 12% F p, 6% Po s and 3% Po d. Its inverse masses along x, y and z are 1.31, 1.42 and 0.02 per electron mass.
The relaxation and the bands in r²SCAN+rVV10 took 17493 s on 16 CPU cores (AMD EPYC).
In our DFT code, on that code's own k-mesh, r²SCAN without rVV10 gives a gap of 1.60 eV and the hybrid with 31.8% exact exchange 3.35 eV. That share is 1/ε∞, with ε∞ = 3.15 from r²SCAN's linear response for S39, since this one's own ε∞ wasn't calculated. Adding the shift gives 3.43 eV.

S2, an ordered state, has 40 atoms in the cell that was calculated.
Its relaxation, from the learned potential's structure, with the volume in Å³/atom, the pressure in GPa, the largest force in eV/Å and the energy in meV/atom above the last step's:
25.582 -0.81 1.033 +11.04
25.074 -0.35 1.063 +10.43
25.007 +0.43 1.839 +11.47
24.778 +0.51 1.711 +12.79
25.179 -0.14 0.796 +8.75
25.167 -0.08 0.778 +7.96
24.983 -0.06 0.598 +7.01
24.876 +0.03 0.704 +5.67
25.126 +0.10 1.227 +5.90
24.945 -0.09 0.705 +4.79
24.889 +0.22 0.506 +4.55
24.951 0.00 0.515 +3.73
25.191 -0.13 0.917 +7.34
24.746 -0.02 0.759 +4.07
24.874 -0.01 0.413 +2.95
24.861 +0.08 0.307 +2.46
24.745 -0.06 0.340 +2.73
24.853 -0.03 0.337 +2.07
24.689 +0.04 0.481 +2.28
24.779 -0.03 0.257 +1.40
24.649 +0.02 0.467 +2.37
24.741 +0.07 0.484 +1.32
24.653 -0.01 0.220 +0.73
24.748 -0.05 0.168 +0.68
24.642 +0.10 0.218 +0.46
24.748 -0.07 0.257 +0.72
24.676 0.00 0.188 +0.42
24.704 -0.05 0.177 +0.27
24.688 +0.02 0.171 +0.15
24.687 +0.03 0.116 +0.11
24.687 -0.02 0.074 +0.05
24.690 0.00 0.049 +0.02
24.696 +0.03 0.039 0.00
Relaxed:
P1; a 9.304, b 9.424, c 11.763, α 79.0, β 77.5, γ 86.0
Cs 0.629 0.255 0.740
Cs 0.143 0.275 0.736
Cs 0.947 0.594 0.445
Cs 0.308 0.463 0.041
Cs 0.119 0.768 0.758
Cs 0.643 0.783 0.734
Cs 0.472 0.068 0.434
Cs 0.813 0.964 0.045
Po 0.881 0.285 0.236
Po 0.141 0.080 0.237
Po 0.330 0.974 0.964
Po 0.327 0.768 0.242
Po 0.616 0.626 0.250
Po 0.437 0.579 0.536
Po 0.816 0.467 0.952
Po 0.952 0.075 0.518
F 0.944 0.288 0.555
F 0.116 0.986 0.925
F 0.949 0.847 0.552
F 0.563 0.971 0.934
F 0.204 0.570 0.562
F 0.345 0.204 0.928
F 0.643 0.542 0.585
F 0.344 0.766 0.920
F 0.607 0.481 0.120
F 0.020 0.470 0.225
F 0.896 0.032 0.702
F 0.383 0.019 0.781
F 0.408 0.782 0.593
F 0.618 0.482 0.891
F 0.435 0.351 0.548
F 0.049 0.472 0.930
F 0.718 0.063 0.549
F 0.815 0.695 0.937
F 0.160 0.056 0.563
F 0.838 0.257 0.908
F 0.727 0.114 0.241
F 0.629 0.751 0.390
F 0.377 0.515 0.716
F 0.886 0.524 0.771
Cs has 5 to 12 F at 2.87–3.49 Å; Po has 0 to 6 F at 2.05–2.47 Å.
By those neighbours, the Cs polyhedra share corners, edges and faces with one another and form a three-dimensional network; the Po polyhedra share corners with one another and form isolated groups. All the bonds between cations and anions together form isolated groups and a three-dimensional network.

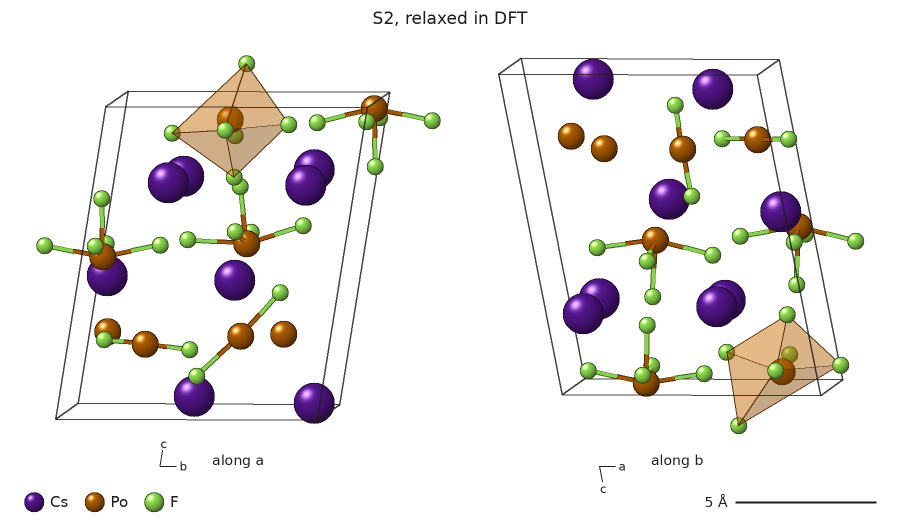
S2, relaxed in DFT, seen along a (left) and along b (right), with its conventional cell outlined. Polyhedra are drawn round Po where four to nine neighbours enclose it, and the bonds of Cs are left out.

Volume 24.70 Å³/atom. Energy +17.1 meV/atom above DFT's lowest, where the learned potential had 0.0 above its own lowest of these.
On the final k-mesh, 3×3×2, the largest force is 0.043 eV/Å.
The gap is 1.15 eV, and direct to within 0.005 eV.
The valence top lies at k = (0.000, 0.000, 0.500) in the calculated cell's axes, and is, by the weights at the k-mesh's own edge, 80% Po p and 14% F p. Its inverse masses along x, y and z are 1.34, 1.43 and 0.15 per electron mass.
The conduction bottom lies at k = (0.333, 0.333, 0.500) in the calculated cell's axes, and is, by the weights at the k-mesh's own edge, 76% Po p, 10% Po s, 8% F p and 4% Po d. Its inverse masses along x, y and z are 2.70, 2.97 and 0.02 per electron mass.
The relaxation and the bands in r²SCAN+rVV10 took 21511 s on 16 CPU cores (AMD EPYC).
In our DFT code, on that code's own k-mesh, r²SCAN without rVV10 gives a gap of 1.16 eV and the hybrid with 31.8% exact exchange 2.69 eV. That share is 1/ε∞, with ε∞ = 3.15 from r²SCAN's linear response for S39, since this one's own ε∞ wasn't calculated. Adding the shift gives 2.67 eV.
The density of states per eV and atom, smeared by 0.1 eV, against the energy in eV from the valence top. An orbital's share counts only what lies in the atoms' spheres. Energies with no states are left out. Columns: total, F p, Cs p, Cs d, Po p.
-8.0: 0.30 0.05 0.18 0.00 0.01
-7.8: 1.47 0.19 0.97 0.00 0.03
-7.6: 2.15 0.20 1.54 0.00 0.02
-7.4: 1.70 0.12 1.29 0.00 0.01
-7.2: 0.36 0.02 0.28 0.00 0.00
-7.0: 0.09 0.04 0.01 0.00 0.01
-6.8: 0.87 0.44 0.12 0.00 0.13
-6.6: 1.32 0.65 0.21 0.00 0.19
-6.4: 0.65 0.33 0.08 0.00 0.10
-6.2: 0.09 0.05 0.01 0.00 0.01
-6.0: 0.16 0.10 0.01 0.00 0.02
-5.8: 0.08 0.05 0.00 0.00 0.01
-5.6: 0.05 0.03 0.00 0.00 0.01
-5.4: 0.33 0.22 0.01 0.00 0.03
-5.2: 0.88 0.63 0.02 0.00 0.01
-5.0: 1.44 1.04 0.07 0.00 0.01
-4.8: 1.78 1.31 0.10 0.00 0.01
-4.6: 1.83 1.37 0.08 0.00 0.01
-4.4: 1.93 1.45 0.09 0.00 0.01
-4.2: 1.75 1.35 0.07 0.00 0.02
-4.0: 2.02 1.59 0.06 0.00 0.02
-3.8: 1.08 0.83 0.03 0.00 0.02
-3.6: 0.75 0.55 0.02 0.00 0.02
-3.4: 0.36 0.26 0.01 0.00 0.01
-3.2: 0.27 0.18 0.00 0.00 0.01
-3.0: 0.28 0.19 0.00 0.00 0.02
-2.8: 0.16 0.06 0.00 0.00 0.04
-2.6: 0.10 0.03 0.00 0.00 0.03
-2.2: 0.03 0.00 0.00 0.00 0.01
-2.0: 0.14 0.03 0.00 0.00 0.06
-1.8: 0.08 0.01 0.00 0.00 0.03
-1.6: 0.04 0.01 0.00 0.00 0.02
-1.4: 0.22 0.03 0.00 0.00 0.08
-1.2: 0.22 0.04 0.00 0.00 0.08
-1.0: 0.06 0.01 0.00 0.00 0.02
-0.8: 0.29 0.02 0.00 0.00 0.13
-0.6: 0.19 0.01 0.00 0.00 0.08
-0.4: 0.21 0.02 0.00 0.00 0.09
-0.2: 0.18 0.02 0.00 0.00 0.08
0.0: 0.10 0.01 0.00 0.00 0.05
0.2: 0.01 0.00 0.00 0.00 0.00
1.0: 0.02 0.00 0.00 0.00 0.01
1.2: 0.06 0.00 0.00 0.00 0.03
1.4: 0.03 0.00 0.00 0.00 0.01
1.6: 0.13 0.01 0.00 0.00 0.06
1.8: 0.01 0.00 0.00 0.00 0.01
2.2: 0.10 0.01 0.00 0.00 0.04
2.4: 0.17 0.03 0.00 0.00 0.07
2.6: 0.27 0.05 0.00 0.00 0.10
2.8: 0.25 0.04 0.00 0.00 0.09
3.0: 0.42 0.07 0.00 0.00 0.16
3.2: 0.28 0.04 0.00 0.00 0.11
3.4: 0.40 0.06 0.00 0.00 0.17
3.6: 0.39 0.06 0.00 0.00 0.17
3.8: 0.43 0.07 0.00 0.01 0.20
4.0: 0.39 0.07 0.00 0.00 0.18
4.2: 0.38 0.06 0.00 0.00 0.18
4.4: 0.21 0.04 0.00 0.00 0.09
4.6: 0.16 0.02 0.00 0.00 0.05
4.8: 0.14 0.01 0.00 0.01 0.02
5.0: 0.06 0.00 0.00 0.00 0.01
5.2: 0.21 0.01 0.00 0.02 0.02
5.4: 0.21 0.01 0.00 0.02 0.02
5.6: 0.23 0.01 0.00 0.02 0.02
5.8: 0.14 0.01 0.00 0.02 0.01
6.0: 0.26 0.01 0.00 0.04 0.01
6.2: 0.32 0.02 0.00 0.05 0.01
6.4: 0.54 0.03 0.01 0.10 0.02
6.6: 0.58 0.03 0.01 0.11 0.02
6.8: 0.71 0.04 0.01 0.14 0.02
7.0: 0.60 0.03 0.01 0.13 0.02
7.2: 0.61 0.03 0.01 0.15 0.02
7.4: 0.72 0.03 0.01 0.19 0.02
7.6: 0.77 0.04 0.01 0.21 0.03

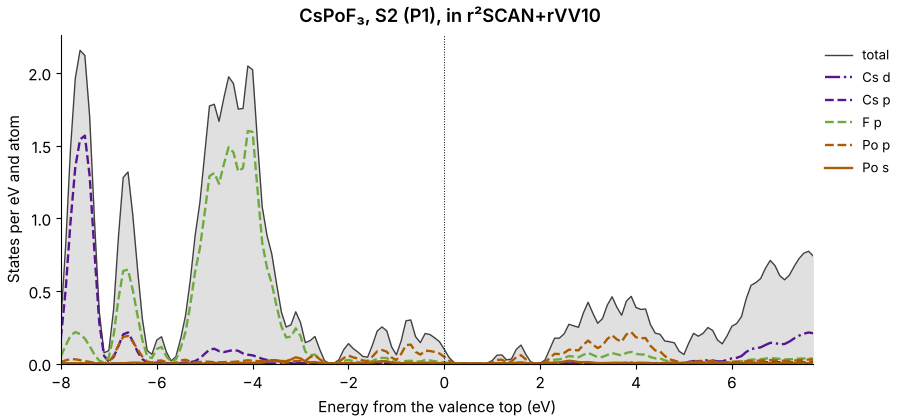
Density of states of S2, smeared by 0.1 eV. The gap on the k-mesh is 1.15 eV. The valence top has most weight on Po p, and the conduction bottom on Po p. No bands along a path were calculated for this cell of 40 atoms.

S3, an ordered state, has 40 atoms in the cell that was calculated.
Its relaxation, from the learned potential's structure, with the volume in Å³/atom, the pressure in GPa, the largest force in eV/Å and the energy in meV/atom above the last step's:
25.940 -0.70 1.066 +15.90
25.425 -0.43 1.327 +17.00
25.411 -0.15 0.593 +13.03
25.039 +0.31 0.531 +11.63
25.011 +0.26 0.379 +9.85
25.055 -0.06 0.507 +9.17
25.222 -0.31 0.465 +7.63
25.247 -0.38 0.445 +5.79
25.062 -0.20 0.338 +4.43
24.909 +0.12 0.644 +3.49
24.873 -0.05 0.729 +5.24
24.831 -0.14 0.440 +2.82
24.717 +0.08 0.894 +5.47
24.771 +0.08 0.485 +1.86
24.905 -0.35 0.440 +1.98
24.569 +0.28 0.589 +1.48
24.725 +0.01 0.543 +1.24
24.798 -0.25 0.782 +1.54
24.745 -0.13 0.700 +1.22
24.660 +0.07 0.478 +0.19
24.637 +0.16 0.329 -0.20
24.810 -0.19 0.506 +0.95
24.773 -0.14 0.409 -0.44
24.726 -0.13 0.307 -0.67
24.600 +0.06 0.220 -0.94
24.659 -0.04 0.212 -0.95
24.659 -0.05 0.212 -0.80
24.169 +0.35 0.408 +0.34
24.419 +0.26 0.946 +1.63
24.685 0.00 0.820 +3.20
24.513 -0.13 0.462 +0.10
24.541 +0.16 0.438 +0.65
24.431 +0.28 0.607 +1.56
24.527 -0.02 0.604 +0.94
24.596 -0.14 0.418 -0.28
24.659 -0.05 0.207 -0.65
24.169 +0.35 0.430 +0.53
24.425 +0.24 0.950 +1.74
24.663 0.00 0.815 +3.52
24.530 -0.12 0.488 +0.12
24.558 +0.15 0.417 +0.94
24.432 +0.25 0.493 +0.75
24.587 -0.11 0.516 +1.34
24.593 -0.12 0.445 0.00
The relaxation didn't finish. Its last structure:
P1; a 9.437, b 9.500, c 11.408, α 79.3, β 79.3, γ 85.2
Cs 0.249 0.740 0.739
Cs 0.762 0.764 0.736
Cs 0.065 0.546 0.453
Cs 0.942 0.957 0.029
Cs 0.745 0.234 0.751
Cs 0.282 0.257 0.719
Cs 0.563 0.046 0.448
Cs 0.463 0.429 0.035
Po 0.795 0.352 0.231
Po 0.089 0.222 0.233
Po 0.964 0.440 0.942
Po 0.291 0.900 0.242
Po 0.576 0.741 0.235
Po 0.572 0.540 0.520
Po 0.451 0.944 0.957
Po 0.052 0.042 0.519
F 0.034 0.248 0.568
F 0.758 0.483 0.891
F 0.037 0.815 0.542
F 0.192 0.451 0.922
F 0.343 0.548 0.533
F 0.962 0.666 0.936
F 0.763 0.532 0.592
F 0.000 0.244 0.872
F 0.506 0.512 0.270
F 0.794 0.489 0.368
F 0.501 0.486 0.704
F 0.018 0.512 0.757
F 0.545 0.747 0.570
F 0.246 0.967 0.907
F 0.570 0.312 0.541
F 0.682 0.956 0.930
F 0.826 0.055 0.544
F 0.445 0.171 0.933
F 0.263 0.031 0.559
F 0.458 0.731 0.918
F 0.787 0.251 0.069
F 0.689 0.933 0.228
F 0.004 0.990 0.708
F 0.503 0.992 0.768
Cs has 5 to 12 F at 2.88–3.63 Å (uncounted ones from 3.54); Po has 0 to 5 F at 2.07–2.27 Å.
By those neighbours, the Cs polyhedra share corners, edges and faces with one another and form a three-dimensional network; no two Po share an anion. All the bonds between cations and anions together form isolated groups and a three-dimensional network.

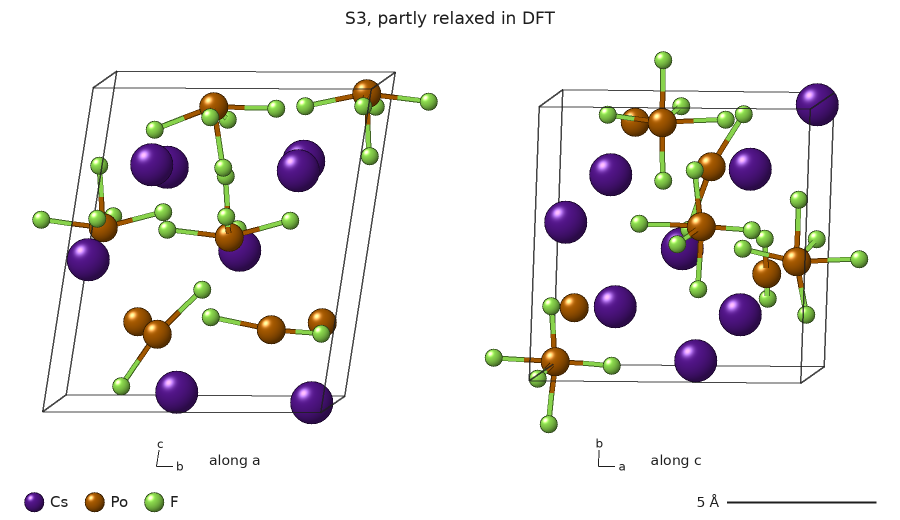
S3, partly relaxed in DFT, seen along a (left) and along c (right), with its conventional cell outlined. The bonds of Cs are left out.

Volume 24.66 Å³/atom. Energy +19.1 meV/atom above DFT's lowest, where the learned potential had +0.4 above its own lowest of these.
On the final k-mesh, 3×3×2, the largest force is 0.206 eV/Å.
The gap is 1.66 eV, and the smallest direct one 1.67 eV.
The valence top lies at k = (0.333, 0.333, 0.000) in the calculated cell's axes, and is, by the weights at the k-mesh's own edge, 77% Po p, 15% F p and 4% Po s. Its inverse masses along x, y and z are 0.78, 0.95 and 0.00 per electron mass.
The conduction bottom lies at k = (0.333, 0.000, 0.000) in the calculated cell's axes, and is, by the weights at the k-mesh's own edge, 75% Po p, 10% F p, 7% Po s and 3% Po d. Its inverse masses along x, y and z are 0.14, 0.03 and 0.07 per electron mass.
The relaxation and the bands in r²SCAN+rVV10 took 15490 s on 16 CPU cores (AMD EPYC), not counting earlier runs of it.
In our DFT code, on that code's own k-mesh, r²SCAN without rVV10 gives a gap of 1.67 eV and the hybrid with 31.8% exact exchange 3.27 eV. That share is 1/ε∞, with ε∞ = 3.15 from r²SCAN's linear response for S39, since this one's own ε∞ wasn't calculated. Adding the shift gives 3.26 eV.
The density of states per eV and atom, smeared by 0.1 eV, against the energy in eV from the valence top. An orbital's share counts only what lies in the atoms' spheres. Energies with no states are left out. Columns: total, F p, Cs p, Cs d, Po p.
-8.0: 0.41 0.06 0.25 0.00 0.01
-7.8: 1.56 0.18 1.06 0.00 0.03
-7.6: 1.74 0.16 1.26 0.00 0.02
-7.4: 1.68 0.13 1.27 0.00 0.01
-7.2: 0.58 0.04 0.46 0.00 0.00
-7.0: 0.04 0.01 0.01 0.00 0.00
-6.8: 0.46 0.24 0.06 0.00 0.07
-6.6: 1.23 0.62 0.18 0.00 0.18
-6.4: 0.93 0.46 0.13 0.00 0.14
-6.2: 0.35 0.18 0.03 0.00 0.05
-6.0: 0.08 0.05 0.00 0.00 0.01
-5.8: 0.18 0.11 0.01 0.00 0.02
-5.6: 0.13 0.08 0.00 0.00 0.02
-5.4: 0.16 0.10 0.00 0.00 0.02
-5.2: 0.58 0.41 0.01 0.00 0.00
-5.0: 1.22 0.87 0.04 0.00 0.02
-4.8: 1.78 1.30 0.09 0.00 0.01
-4.6: 1.73 1.29 0.09 0.00 0.01
-4.4: 1.92 1.45 0.09 0.00 0.01
-4.2: 1.84 1.39 0.08 0.00 0.02
-4.0: 2.05 1.61 0.06 0.00 0.02
-3.8: 1.59 1.25 0.05 0.00 0.01
-3.6: 0.89 0.67 0.02 0.00 0.02
-3.4: 0.35 0.24 0.01 0.00 0.02
-3.2: 0.17 0.12 0.00 0.00 0.01
-3.0: 0.31 0.22 0.01 0.00 0.01
-2.8: 0.03 0.02 0.00 0.00 0.00
-2.6: 0.11 0.03 0.00 0.00 0.04
-2.4: 0.13 0.04 0.00 0.00 0.04
-2.0: 0.04 0.01 0.00 0.00 0.02
-1.8: 0.20 0.03 0.00 0.00 0.08
-1.6: 0.02 0.00 0.00 0.00 0.01
-1.4: 0.15 0.02 0.00 0.00 0.06
-1.2: 0.29 0.05 0.00 0.00 0.10
-1.0: 0.09 0.01 0.00 0.00 0.03
-0.8: 0.28 0.02 0.00 0.00 0.12
-0.6: 0.19 0.01 0.00 0.00 0.08
-0.4: 0.11 0.01 0.00 0.00 0.05
-0.2: 0.26 0.03 0.00 0.00 0.11
0.0: 0.12 0.01 0.00 0.00 0.06
0.2: 0.01 0.00 0.00 0.00 0.00
1.6: 0.14 0.01 0.00 0.00 0.06
1.8: 0.10 0.01 0.00 0.00 0.05
2.2: 0.02 0.00 0.00 0.00 0.01
2.4: 0.18 0.03 0.00 0.00 0.07
2.6: 0.21 0.03 0.00 0.00 0.08
2.8: 0.37 0.06 0.00 0.00 0.14
3.0: 0.41 0.06 0.00 0.00 0.17
3.2: 0.36 0.06 0.00 0.00 0.15
3.4: 0.39 0.06 0.00 0.00 0.16
3.6: 0.32 0.05 0.00 0.00 0.13
3.8: 0.33 0.06 0.00 0.00 0.15
4.0: 0.49 0.09 0.00 0.01 0.23
4.2: 0.40 0.07 0.00 0.01 0.18
4.4: 0.23 0.04 0.00 0.00 0.10
4.6: 0.16 0.02 0.00 0.00 0.05
4.8: 0.12 0.01 0.00 0.00 0.02
5.0: 0.09 0.00 0.00 0.01 0.01
5.2: 0.17 0.01 0.00 0.01 0.01
5.4: 0.18 0.01 0.00 0.02 0.02
5.6: 0.11 0.01 0.00 0.01 0.01
5.8: 0.23 0.01 0.00 0.03 0.01
6.0: 0.26 0.01 0.00 0.04 0.01
6.2: 0.28 0.01 0.00 0.05 0.01
6.4: 0.44 0.02 0.00 0.07 0.02
6.6: 0.57 0.03 0.01 0.11 0.02
6.8: 0.66 0.03 0.01 0.14 0.02
7.0: 0.71 0.04 0.01 0.16 0.02
7.2: 0.80 0.04 0.01 0.20 0.03
7.4: 0.82 0.04 0.01 0.22 0.03
7.6: 0.72 0.03 0.01 0.20 0.03

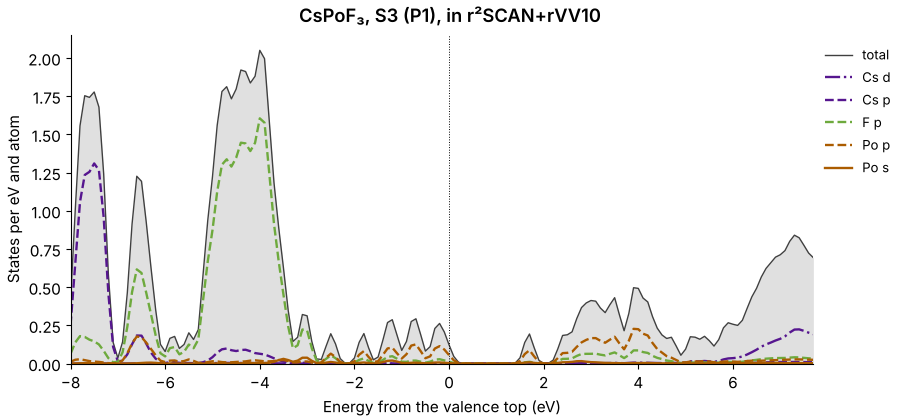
Density of states of S3, smeared by 0.1 eV. The gap on the k-mesh is 1.66 eV. The valence top has most weight on Po p, and the conduction bottom on Po p. No bands along a path were calculated for this cell of 40 atoms.

S33, an ordered state, has 20 atoms in the cell that was calculated.
Its relaxation, from the learned potential's structure, with the volume in Å³/atom, the pressure in GPa, the largest force in eV/Å and the energy in meV/atom above the last step's:
24.564 -0.76 0.861 +5.44
24.076 -0.40 0.952 +4.81
23.291 +0.84 1.555 +12.08
23.598 +0.13 0.527 +4.61
23.592 +0.60 1.030 +5.43
23.808 -0.35 0.880 +4.49
23.626 +0.38 1.707 +9.94
23.503 -0.16 0.718 +4.98
23.544 +0.34 0.632 +2.53
23.675 -0.06 0.593 +3.26
23.465 +0.10 0.586 +2.12
23.721 -0.29 0.731 +2.65
23.582 -0.14 0.807 +2.40
23.567 +0.13 0.408 +1.27
23.556 -0.06 0.384 +0.89
23.600 -0.20 0.202 +0.67
23.440 +0.24 0.282 +0.71
23.557 -0.06 0.210 +0.38
23.441 +0.20 0.194 +0.46
23.499 -0.03 0.085 +0.12
23.494 +0.04 0.070 +0.08
23.503 +0.03 0.031 +0.03
23.517 +0.07 0.029 +0.02
23.632 -0.17 0.062 +0.09
23.558 -0.08 0.019 +0.01
23.546 -0.03 0.011 0.00
Relaxed:
P1; a 7.284, b 8.084, c 8.952, α 85.4, β 88.2, γ 63.7
Cs 0.758 0.066 0.832
Cs 0.092 0.542 0.630
Cs 0.121 0.465 0.162
Cs 0.730 0.150 0.316
Po 0.567 0.669 0.361
Po 0.339 0.907 0.106
Po 0.276 0.997 0.586
Po 0.589 0.599 0.884
F 0.775 0.377 0.041
F 0.283 0.761 0.754
F 0.581 0.836 0.713
F 0.095 0.218 0.428
F 0.421 0.435 0.921
F 0.442 0.160 0.561
F 0.855 0.649 0.915
F 0.005 0.958 0.558
F 0.367 0.530 0.380
F 0.808 0.766 0.351
F 0.709 0.450 0.685
F 0.147 0.145 0.773
Cs has 6 to 11 F at 2.84–3.51 Å (uncounted ones from 3.59); Po has 0 to 6 F at 2.08–2.34 Å.
By those neighbours, the Cs polyhedra share corners, edges and faces with one another and form a three-dimensional network; the Po polyhedra share edges with one another and form isolated groups. All the bonds between cations and anions together form isolated groups and a three-dimensional network.

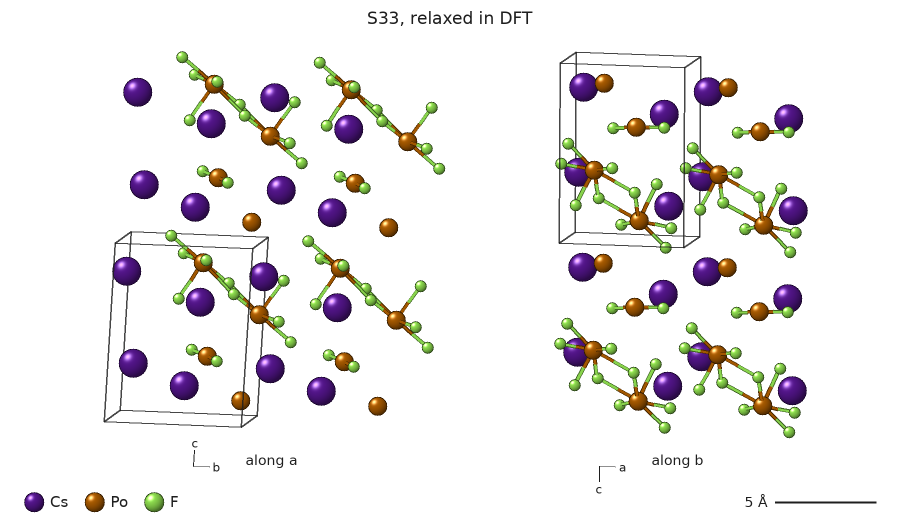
S33, relaxed in DFT, seen along a (left) and along b (right), with its conventional cell outlined. The bonds of Cs are left out.

Volume 23.55 Å³/atom. Energy +20.9 meV/atom above DFT's lowest, where the learned potential had +10.3 above its own lowest of these.
On the final k-mesh, 4×3×3, the largest force is 0.012 eV/Å.
The gap is 2.47 eV, and direct.
The valence top lies at T_2, and is, by the weights at the k-mesh's own edge, 59% Po p, 28% F p and 10% Po s. Its inverse masses along x, y and z are 0.03, 0.18 and 0.63 per electron mass.
The conduction bottom lies at T_2, and is, by the weights at the k-mesh's own edge, 75% Po p, 11% F p, 4% Po s and 3% Po d. Its inverse masses along x, y and z are 0.18, 0.01 and 0.35 per electron mass.
The relaxation and the bands in r²SCAN+rVV10 took 9885 s on 16 CPU cores (Intel(R) Xeon(R) Processor).
In our DFT code, on that code's own k-mesh, r²SCAN without rVV10 gives a gap of 2.51 eV and the hybrid with 31.8% exact exchange 4.28 eV. That share is 1/ε∞, with ε∞ = 3.15 from r²SCAN's linear response for S39, since this one's own ε∞ wasn't calculated. Adding the shift gives 4.24 eV.
The bands nearest the valence top, in eV from it:
Γ: -3.14 -3.07 -2.85 -2.72 -1.77 -1.02 -0.45 -0.18 2.67 2.91 3.40 3.44 4.15 4.20 4.35 4.74
X: -3.13 -3.04 -2.83 -2.76 -1.78 -0.97 -0.47 -0.09 2.60 3.01 3.25 3.40 4.11 4.19 4.55 4.62
Y: -3.14 -3.02 -2.83 -2.67 -1.76 -1.12 -0.45 -0.04 2.51 2.99 3.28 3.38 3.82 4.20 4.61 4.98
Z: -3.15 -3.00 -2.84 -2.73 -1.74 -0.98 -0.47 -0.07 2.58 3.03 3.24 3.35 4.14 4.24 4.53 4.75
R_2: -3.12 -3.04 -2.83 -2.69 -1.73 -1.12 -0.52 0.00 2.57 3.03 3.08 3.35 3.75 4.20 4.72 4.98
T_2: -3.10 -3.06 -2.83 -2.71 -1.75 -1.10 -0.47 0.03 2.50 3.11 3.16 3.29 4.04 4.19 4.66 5.00
U_2: -3.09 -3.06 -2.85 -2.73 -1.72 -1.03 -0.55 -0.14 2.69 2.95 3.19 3.46 4.11 4.14 4.36 4.76
V_2: -3.11 -3.06 -2.88 -2.72 -1.79 -1.10 -0.46 0.02 2.54 3.06 3.21 3.30 4.00 4.13 4.61 4.94
0.5 of the way from Γ to X: -3.13 -3.05 -2.84 -2.74 -1.77 -0.99 -0.47 -0.13 2.63 2.96 3.31 3.42 4.14 4.21 4.43 4.76
0.5 of the way from Y to Γ: -3.15 -3.04 -2.83 -2.70 -1.76 -1.07 -0.45 -0.11 2.56 3.08 3.26 3.39 3.94 4.20 4.51 4.89
0.5 of the way from Γ to Z: -3.16 -3.03 -2.84 -2.73 -1.75 -1.00 -0.46 -0.12 2.62 2.98 3.32 3.39 4.13 4.22 4.46 4.78
0.5 of the way from R_2 to Γ: -3.12 -3.05 -2.85 -2.70 -1.75 -1.07 -0.49 -0.08 2.56 3.11 3.20 3.34 3.90 4.17 4.55 4.92
0.5 of the way from Γ to T_2: -3.12 -3.06 -2.87 -2.70 -1.76 -1.05 -0.46 -0.05 2.52 3.13 3.19 3.32 4.04 4.24 4.51 4.90
0.5 of the way from U_2 to Γ: -3.12 -3.06 -2.85 -2.73 -1.75 -1.02 -0.51 -0.15 2.68 2.93 3.29 3.45 4.10 4.20 4.35 4.82
0.5 of the way from Γ to V_2: -3.13 -3.06 -2.86 -2.71 -1.78 -1.04 -0.46 -0.06 2.55 3.10 3.20 3.35 4.04 4.23 4.50 4.85
The density of states per eV and atom, smeared by 0.1 eV, against the energy in eV from the valence top. An orbital's share counts only what lies in the atoms' spheres. Energies with no states are left out. Columns: total, F p, Cs p, Cs d, Po s, Po p.
-7.8: 0.02 0.00 0.01 0.00 0.00 0.00
-7.6: 0.59 0.05 0.42 0.00 0.00 0.01
-7.4: 1.68 0.13 1.23 0.00 0.00 0.02
-7.2: 1.85 0.11 1.43 0.00 0.00 0.01
-7.0: 1.19 0.09 0.89 0.00 0.00 0.01
-6.8: 0.65 0.06 0.48 0.00 0.00 0.01
-6.6: 0.36 0.17 0.06 0.00 0.00 0.05
-6.4: 0.61 0.31 0.09 0.00 0.00 0.08
-6.2: 0.49 0.26 0.05 0.00 0.00 0.07
-6.0: 0.53 0.28 0.05 0.00 0.00 0.08
-5.8: 0.42 0.24 0.02 0.00 0.00 0.06
-5.6: 0.40 0.22 0.02 0.00 0.00 0.06
-5.4: 0.45 0.26 0.02 0.00 0.00 0.07
-5.2: 0.25 0.15 0.01 0.00 0.00 0.03
-5.0: 0.04 0.03 0.00 0.00 0.00 0.00
-4.8: 0.62 0.43 0.02 0.00 0.00 0.01
-4.6: 0.90 0.64 0.03 0.00 0.00 0.01
-4.4: 0.93 0.67 0.04 0.00 0.00 0.01
-4.2: 1.29 0.94 0.05 0.00 0.00 0.02
-4.0: 1.82 1.36 0.05 0.00 0.00 0.03
-3.8: 2.07 1.57 0.06 0.01 0.00 0.03
-3.6: 2.51 1.93 0.09 0.01 0.00 0.02
-3.4: 1.66 1.27 0.08 0.00 0.01 0.01
-3.2: 1.06 0.83 0.03 0.00 0.01 0.01
-3.0: 0.70 0.56 0.01 0.00 0.01 0.01
-2.8: 0.67 0.46 0.01 0.00 0.06 0.03
-2.6: 0.23 0.16 0.00 0.00 0.02 0.01
-2.0: 0.02 0.01 0.00 0.00 0.00 0.01
-1.8: 0.36 0.08 0.00 0.00 0.01 0.14
-1.6: 0.12 0.03 0.00 0.00 0.00 0.05
-1.2: 0.15 0.04 0.00 0.00 0.01 0.05
-1.0: 0.33 0.08 0.00 0.00 0.03 0.10
-0.8: 0.03 0.01 0.00 0.00 0.00 0.01
-0.6: 0.20 0.01 0.00 0.00 0.00 0.08
-0.4: 0.29 0.01 0.00 0.00 0.00 0.12
-0.2: 0.17 0.03 0.00 0.00 0.01 0.07
0.0: 0.32 0.06 0.00 0.00 0.02 0.13
0.2: 0.02 0.00 0.00 0.00 0.00 0.01
2.4: 0.11 0.01 0.00 0.00 0.00 0.05
2.6: 0.34 0.02 0.00 0.00 0.01 0.16
2.8: 0.08 0.01 0.00 0.00 0.00 0.04
3.0: 0.36 0.06 0.00 0.00 0.01 0.15
3.2: 0.64 0.10 0.01 0.01 0.01 0.26
3.4: 0.42 0.07 0.00 0.00 0.01 0.19
3.6: 0.04 0.01 0.00 0.00 0.00 0.02
3.8: 0.14 0.03 0.00 0.00 0.00 0.06
4.0: 0.31 0.06 0.00 0.00 0.00 0.14
4.2: 0.51 0.09 0.00 0.01 0.00 0.22
4.4: 0.19 0.04 0.00 0.00 0.00 0.09
4.6: 0.35 0.07 0.00 0.01 0.00 0.16
4.8: 0.30 0.05 0.00 0.01 0.00 0.12
5.0: 0.26 0.04 0.00 0.01 0.00 0.09
5.2: 0.18 0.01 0.01 0.01 0.00 0.02
5.4: 0.12 0.00 0.00 0.01 0.00 0.01
5.6: 0.06 0.00 0.00 0.01 0.00 0.00
5.8: 0.10 0.00 0.00 0.01 0.00 0.01
6.0: 0.16 0.01 0.00 0.03 0.00 0.01
6.2: 0.26 0.01 0.01 0.05 0.00 0.02
6.4: 0.39 0.02 0.01 0.08 0.00 0.02
6.6: 0.56 0.03 0.01 0.11 0.00 0.03
6.8: 0.58 0.03 0.01 0.12 0.00 0.03
7.0: 0.49 0.03 0.01 0.10 0.00 0.02
7.2: 0.61 0.03 0.01 0.13 0.00 0.03
7.4: 0.66 0.03 0.01 0.16 0.00 0.03
7.6: 0.67 0.03 0.01 0.17 0.00 0.03
7.8: 0.71 0.04 0.01 0.18 0.00 0.03
8.0: 0.74 0.04 0.01 0.19 0.00 0.03
8.2: 0.68 0.03 0.01 0.18 0.00 0.03
8.4: 0.65 0.03 0.01 0.18 0.00 0.03

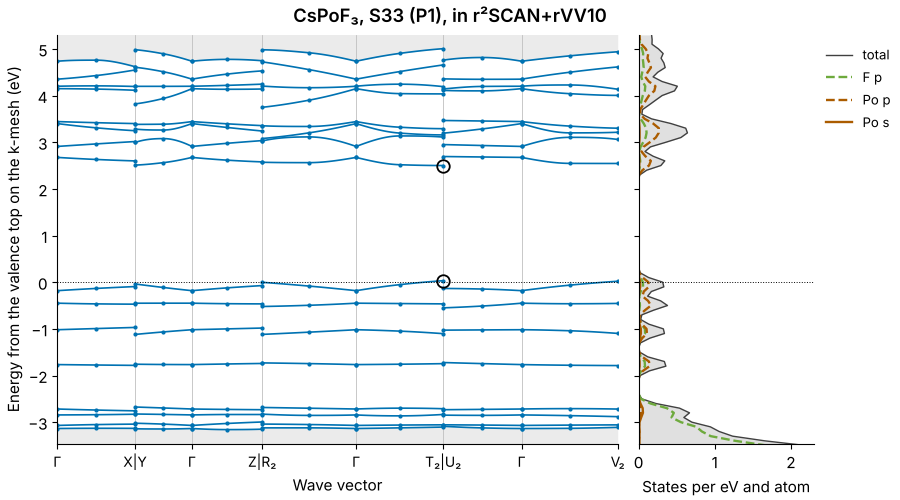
Bands and density of states of S33, in its cell of 20 atoms. The gap is 2.47 eV and direct. The valence top lies at T₂ with most weight on Po p, and the conduction bottom at T₂ with most on Po p. Dots are calculated levels and lines join them in order of energy; only 16 bands round the valence top were kept, and any others lie in the grey areas. Rings mark the band edges.

S39, an ordered state, has 40 atoms in the cell that was calculated.
Its relaxation, from the learned potential's structure, with the volume in Å³/atom, the pressure in GPa, the largest force in eV/Å and the energy in meV/atom above the last step's:
24.797 -0.72 0.639 +8.04
25.296 -1.05 0.622 +8.55
24.410 +0.01 0.810 +6.06
24.101 +0.52 0.968 +6.72
24.063 +0.36 1.043 +4.89
24.056 +0.21 0.702 +4.56
24.339 -0.05 0.912 +4.75
24.276 -0.16 0.597 +2.43
24.171 -0.15 1.252 +4.63
23.940 +0.29 1.310 +5.66
24.109 +0.02 0.759 +4.22
24.059 +0.23 0.567 +4.05
23.914 -0.12 0.762 +3.63
23.984 +0.31 0.816 +3.83
24.016 -0.13 0.508 +1.77
23.818 +0.19 0.828 +3.92
24.082 +0.20 0.707 +2.84
23.992 0.00 0.547 +2.61
24.017 -0.06 0.337 +1.63
23.988 +0.20 0.275 +0.76
24.009 -0.12 0.374 +1.13
23.967 -0.03 0.274 +0.60
24.010 -0.07 0.298 +0.49
24.015 +0.05 0.314 +0.26
23.932 +0.09 0.182 +0.30
24.004 -0.07 0.252 +0.20
23.952 +0.03 0.125 +0.18
23.954 +0.06 0.216 +0.08
23.987 +0.08 0.103 +0.06
24.040 -0.04 0.096 +0.03
24.003 0.00 0.068 +0.01
23.982 0.00 0.036 0.00
Relaxed:
P1; a 7.822, b 8.687, c 15.442, α 98.2, β 102.9, γ 106.0
Cs 0.533 0.005 0.495
Cs 0.139 0.525 0.996
Cs 0.753 0.229 0.234
Cs 0.310 0.262 0.759
Cs 0.531 0.475 0.495
Cs 0.925 0.974 0.994
Cs 0.734 0.732 0.220
Cs 0.330 0.771 0.770
Po 0.283 0.346 0.220
Po 0.785 0.182 0.771
Po 0.071 0.111 0.437
Po 0.996 0.375 0.554
Po 0.277 0.915 0.220
Po 0.783 0.610 0.771
Po 0.082 0.619 0.438
Po 0.982 0.870 0.553
F 0.513 0.566 0.684
F 0.544 0.926 0.305
F 0.730 0.381 0.854
F 0.403 0.165 0.316
F 0.168 0.372 0.336
F 0.897 0.114 0.657
F 0.643 0.663 0.869
F 0.796 0.849 0.761
F 0.412 0.826 0.124
F 0.335 0.103 0.138
F 0.035 0.183 0.867
F 0.024 0.306 0.122
F 0.659 0.322 0.676
F 0.555 0.477 0.307
F 0.518 0.017 0.685
F 0.272 0.584 0.232
F 0.163 0.849 0.332
F 0.901 0.636 0.657
F 0.654 0.072 0.866
F 0.003 0.425 0.780
F 0.030 0.746 0.120
F 0.417 0.419 0.121
F 0.037 0.746 0.873
F 0.060 0.048 0.211
Cs has 6 to 9 F at 2.90–3.47 Å (uncounted ones from 3.54); Po has 2 to 7 F at 2.08–3.50 Å (uncounted ones from 2.50).
By those neighbours, the Cs polyhedra share corners and edges with one another and form a three-dimensional network; the Po polyhedra share corners, edges and faces with one another and form chains. All the bonds between cations and anions together form a three-dimensional network.

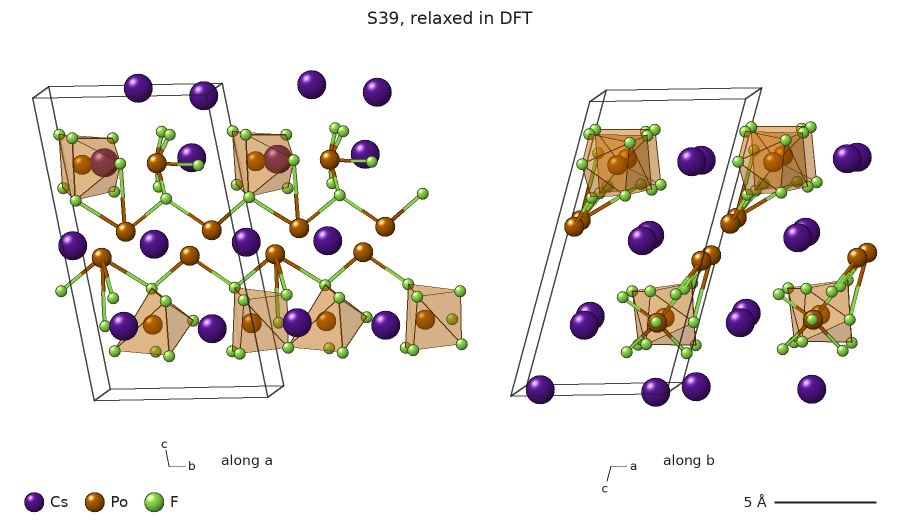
S39, relaxed in DFT, seen along a (left) and along b (right), with its conventional cell outlined. Polyhedra are drawn round Po where four to nine neighbours enclose it, and the bonds of Cs are left out.

Volume 23.98 Å³/atom. Energy 0.0 meV/atom above DFT's lowest, where the learned potential had +12.3 above its own lowest of these.
On the final k-mesh, 3×3×2, the largest force is 0.039 eV/Å.
The gap is 0.67 eV, and direct.
The valence top lies at k = (0.333, 0.000, 0.000) in the calculated cell's axes, and is, by the weights at the k-mesh's own edge, 90% Po p, 3% Cs p and 3% F p. Its inverse masses along x, y and z are 0.47, 0.73 and 0.00 per electron mass.
The conduction bottom lies at k = (0.333, 0.000, 0.000) in the calculated cell's axes, and is, by the weights at the k-mesh's own edge, 75% Po p, 8% Po s, 6% F p and 4% Po d. Its inverse masses along x, y and z are 0.65, 5.37 and 0.01 per electron mass.
The relaxation and the bands in r²SCAN+rVV10 took 19662 s on 16 CPU cores (AMD EPYC).
In our DFT code, on that code's own k-mesh, r²SCAN without rVV10 gives a gap of 0.70 eV and the hybrid with 31.8% exact exchange 2.38 eV. That share is 1/ε∞, with ε∞ = 3.15 from r²SCAN's linear response for this state. Adding the shift gives 2.35 eV.
The bands nearest the valence top, in eV from it:
Γ: -2.71 -2.70 -2.39 -2.31 -1.96 -1.47 -1.24 -0.20 0.76 2.03 2.19 2.31 2.53 2.54 3.12 3.17
X: -2.71 -2.70 -2.39 -2.31 -1.96 -1.47 -1.24 -0.20 0.76 2.03 2.20 2.31 2.53 2.54 3.13 3.18
Y: -2.79 -2.66 -2.27 -2.22 -2.16 -2.14 -0.42 -0.35 1.58 1.71 2.24 2.27 2.77 2.82 3.32 3.34
Z: -2.73 -2.68 -2.65 -2.28 -1.94 -1.47 -1.24 0.07 0.64 1.95 2.19 2.32 2.48 2.52 3.15 3.20
R: -2.81 -2.69 -2.30 -2.25 -2.24 -2.18 -0.45 -0.42 1.67 1.75 2.29 2.31 2.77 2.84 3.20 3.30
T: -2.81 -2.68 -2.30 -2.25 -2.24 -2.18 -0.45 -0.42 1.67 1.74 2.29 2.31 2.78 2.84 3.23 3.31
U: -2.73 -2.69 -2.65 -2.28 -1.94 -1.47 -1.24 0.07 0.64 1.95 2.19 2.32 2.49 2.52 3.19 3.21
V: -2.79 -2.66 -2.27 -2.22 -2.16 -2.14 -0.42 -0.35 1.58 1.71 2.24 2.27 2.77 2.84 3.27 3.35
0.2 of the way from Γ to X: -2.71 -2.70 -2.39 -2.31 -1.96 -1.47 -1.24 -0.20 0.76 2.03 2.19 2.31 2.53 2.54 3.12 3.17
0.4 of the way from Γ to X: -2.71 -2.70 -2.39 -2.31 -1.96 -1.47 -1.24 -0.20 0.76 2.03 2.20 2.31 2.53 2.54 3.12 3.17
0.6 of the way from Γ to X: -2.71 -2.70 -2.39 -2.31 -1.96 -1.47 -1.24 -0.20 0.76 2.03 2.20 2.31 2.53 2.54 3.13 3.17
0.8 of the way from Γ to X: -2.71 -2.70 -2.39 -2.31 -1.96 -1.47 -1.24 -0.20 0.76 2.03 2.20 2.31 2.53 2.54 3.13 3.18
0.2 of the way from Y to Γ: -2.78 -2.65 -2.36 -2.25 -2.13 -2.04 -0.54 -0.29 1.61 1.74 1.92 2.47 2.74 2.79 3.27 3.33
0.4 of the way from Y to Γ: -2.76 -2.61 -2.46 -2.31 -2.05 -1.92 -0.71 -0.23 1.52 1.71 1.82 2.54 2.67 2.73 3.21 3.29
0.6 of the way from Y to Γ: -2.75 -2.61 -2.45 -2.35 -2.00 -1.76 -0.91 -0.21 1.14 1.85 1.95 2.49 2.60 2.66 3.17 3.24
0.8 of the way from Y to Γ: -2.73 -2.67 -2.39 -2.35 -1.97 -1.59 -1.11 -0.20 0.86 1.98 2.09 2.40 2.54 2.58 3.13 3.19
0.2 of the way from Γ to Z: -2.71 -2.70 -2.42 -2.31 -1.96 -1.47 -1.25 -0.17 0.75 2.03 2.20 2.31 2.53 2.53 3.13 3.18
0.4 of the way from Γ to Z: -2.72 -2.70 -2.49 -2.30 -1.95 -1.45 -1.27 -0.11 0.72 2.01 2.22 2.30 2.51 2.53 3.15 3.19
0.6 of the way from Γ to Z: -2.72 -2.69 -2.57 -2.29 -1.94 -1.45 -1.27 -0.03 0.69 1.98 2.22 2.30 2.50 2.53 3.16 3.20
0.8 of the way from Γ to Z: -2.73 -2.69 -2.63 -2.29 -1.94 -1.47 -1.25 0.04 0.66 1.96 2.20 2.32 2.48 2.52 3.16 3.20
0.2 of the way from R to Γ: -2.81 -2.67 -2.39 -2.32 -2.14 -2.08 -0.64 -0.28 1.68 1.79 1.93 2.52 2.75 2.81 3.21 3.30
0.4 of the way from R to Γ: -2.79 -2.61 -2.47 -2.39 -2.05 -1.92 -0.84 -0.19 1.50 1.75 1.89 2.56 2.68 2.73 3.21 3.28
0.6 of the way from R to Γ: -2.76 -2.61 -2.46 -2.40 -1.99 -1.72 -1.03 -0.17 1.13 1.86 2.01 2.49 2.60 2.65 3.17 3.24
0.8 of the way from R to Γ: -2.73 -2.67 -2.40 -2.35 -1.97 -1.55 -1.17 -0.19 0.86 1.98 2.12 2.39 2.54 2.58 3.13 3.19
0.2 of the way from Γ to T: -2.74 -2.67 -2.40 -2.35 -1.97 -1.55 -1.17 -0.19 0.86 1.98 2.12 2.39 2.54 2.58 3.14 3.19
0.4 of the way from Γ to T: -2.76 -2.61 -2.46 -2.40 -1.99 -1.72 -1.03 -0.17 1.13 1.86 2.01 2.49 2.60 2.65 3.19 3.25
0.6 of the way from Γ to T: -2.79 -2.62 -2.47 -2.39 -2.04 -1.92 -0.84 -0.19 1.50 1.75 1.89 2.56 2.68 2.73 3.23 3.29
0.8 of the way from Γ to T: -2.81 -2.67 -2.39 -2.32 -2.14 -2.08 -0.64 -0.28 1.68 1.79 1.93 2.52 2.75 2.81 3.25 3.30
0.2 of the way from U to Γ: -2.72 -2.69 -2.63 -2.29 -1.94 -1.47 -1.25 0.04 0.65 1.96 2.20 2.31 2.49 2.52 3.16 3.24
0.4 of the way from U to Γ: -2.72 -2.69 -2.58 -2.29 -1.94 -1.45 -1.27 -0.03 0.69 1.98 2.22 2.30 2.50 2.53 3.13 3.26
0.6 of the way from U to Γ: -2.71 -2.70 -2.49 -2.30 -1.95 -1.45 -1.27 -0.11 0.72 2.01 2.22 2.30 2.52 2.53 3.12 3.22
0.8 of the way from U to Γ: -2.71 -2.70 -2.42 -2.31 -1.96 -1.47 -1.25 -0.17 0.75 2.03 2.20 2.31 2.53 2.53 3.12 3.18
0.2 of the way from Γ to V: -2.73 -2.67 -2.39 -2.35 -1.97 -1.59 -1.11 -0.20 0.86 1.98 2.09 2.40 2.54 2.58 3.14 3.19
0.4 of the way from Γ to V: -2.74 -2.61 -2.46 -2.35 -2.00 -1.76 -0.91 -0.21 1.14 1.85 1.95 2.49 2.60 2.65 3.18 3.24
0.6 of the way from Γ to V: -2.76 -2.61 -2.46 -2.31 -2.05 -1.92 -0.71 -0.23 1.52 1.71 1.82 2.54 2.68 2.72 3.23 3.31
0.8 of the way from Γ to V: -2.78 -2.65 -2.36 -2.25 -2.13 -2.04 -0.54 -0.29 1.61 1.74 1.92 2.47 2.74 2.80 3.26 3.35
The density of states per eV and atom, smeared by 0.1 eV, against the energy in eV from the valence top. An orbital's share counts only what lies in the atoms' spheres. Energies with no states are left out. Columns: total, F p, Cs p, Cs d, Po p.
-8.0: 0.95 0.06 0.74 0.00 0.01
-7.8: 0.09 0.02 0.05 0.00 0.01
-7.6: 0.46 0.25 0.03 0.00 0.07
-7.4: 0.65 0.35 0.05 0.00 0.10
-7.2: 0.65 0.37 0.04 0.00 0.10
-7.0: 0.78 0.45 0.04 0.00 0.11
-6.8: 0.41 0.23 0.03 0.00 0.06
-6.6: 0.02 0.01 0.00 0.00 0.00
-6.2: 0.01 0.01 0.00 0.00 0.00
-6.0: 0.28 0.19 0.00 0.00 0.01
-5.8: 0.70 0.49 0.01 0.00 0.01
-5.6: 1.06 0.77 0.03 0.00 0.01
-5.4: 1.37 1.01 0.04 0.00 0.01
-5.2: 1.38 1.03 0.04 0.00 0.01
-5.0: 1.79 1.35 0.06 0.00 0.01
-4.8: 1.60 1.23 0.06 0.00 0.01
-4.6: 1.60 1.25 0.06 0.00 0.00
-4.4: 1.71 1.37 0.05 0.00 0.01
-4.2: 1.34 1.08 0.03 0.00 0.00
-4.0: 0.93 0.76 0.02 0.00 0.00
-3.8: 0.22 0.18 0.01 0.00 0.00
-3.6: 0.13 0.06 0.00 0.00 0.03
-3.4: 0.38 0.20 0.00 0.00 0.05
-3.2: 0.31 0.17 0.00 0.00 0.04
-3.0: 0.19 0.11 0.00 0.00 0.02
-2.8: 0.27 0.12 0.00 0.00 0.06
-2.6: 0.33 0.10 0.00 0.00 0.10
-2.4: 0.31 0.04 0.00 0.00 0.13
-2.2: 0.16 0.01 0.00 0.00 0.08
-2.0: 0.29 0.02 0.00 0.00 0.13
-1.8: 0.06 0.00 0.00 0.00 0.03
-1.6: 0.03 0.00 0.00 0.00 0.01
-1.4: 0.08 0.00 0.00 0.00 0.04
-1.2: 0.06 0.00 0.00 0.00 0.03
-1.0: 0.01 0.00 0.00 0.00 0.00
-0.8: 0.07 0.00 0.00 0.00 0.03
-0.6: 0.09 0.00 0.00 0.00 0.04
-0.4: 0.03 0.00 0.00 0.00 0.02
-0.2: 0.16 0.00 0.00 0.00 0.08
0.0: 0.06 0.00 0.00 0.00 0.03
0.2: 0.01 0.00 0.00 0.00 0.00
0.6: 0.04 0.00 0.00 0.00 0.02
0.8: 0.04 0.00 0.00 0.00 0.02
1.4: 0.01 0.00 0.00 0.00 0.01
1.6: 0.22 0.01 0.00 0.00 0.11
1.8: 0.26 0.01 0.00 0.00 0.14
2.0: 0.10 0.00 0.00 0.00 0.06
2.2: 0.11 0.01 0.00 0.00 0.06
2.4: 0.17 0.02 0.00 0.00 0.09
2.6: 0.34 0.05 0.00 0.00 0.17
2.8: 0.20 0.04 0.00 0.00 0.10
3.0: 0.05 0.01 0.00 0.00 0.02
3.2: 0.33 0.05 0.00 0.01 0.12
3.4: 0.46 0.09 0.00 0.01 0.20
3.6: 0.44 0.09 0.00 0.01 0.19
3.8: 0.57 0.11 0.00 0.02 0.23
4.0: 0.47 0.09 0.00 0.02 0.18
4.2: 0.39 0.07 0.00 0.02 0.14
4.4: 0.28 0.03 0.00 0.03 0.05
4.6: 0.35 0.03 0.00 0.04 0.04
4.8: 0.36 0.02 0.01 0.05 0.03
5.0: 0.48 0.02 0.01 0.08 0.02
5.2: 0.35 0.01 0.01 0.07 0.01
5.4: 0.34 0.01 0.01 0.07 0.01
5.6: 0.36 0.01 0.01 0.07 0.01
5.8: 0.47 0.02 0.01 0.10 0.01
6.0: 0.38 0.01 0.01 0.08 0.01
6.2: 0.43 0.02 0.01 0.10 0.02
6.4: 0.49 0.02 0.01 0.13 0.02
6.6: 0.71 0.03 0.01 0.20 0.02
6.8: 0.56 0.02 0.01 0.16 0.02
7.0: 0.58 0.02 0.01 0.18 0.02
7.2: 0.75 0.03 0.01 0.24 0.03
7.4: 0.85 0.04 0.01 0.28 0.03
7.6: 0.84 0.04 0.01 0.29 0.04
7.8: 0.78 0.03 0.01 0.28 0.03
8.0: 0.66 0.03 0.01 0.24 0.03
8.2: 0.69 0.03 0.01 0.24 0.03
8.4: 0.64 0.03 0.01 0.21 0.03
8.6: 0.52 0.02 0.01 0.16 0.02
8.8: 0.45 0.02 0.01 0.13 0.01
9.0: 0.46 0.02 0.01 0.13 0.01
9.2: 0.40 0.02 0.01 0.11 0.01
9.4: 0.34 0.01 0.01 0.08 0.01
9.6: 0.41 0.01 0.01 0.08 0.01
9.8: 0.41 0.01 0.01 0.07 0.01
10.0: 0.49 0.02 0.01 0.07 0.01
10.2: 0.47 0.02 0.01 0.06 0.01
10.4: 0.49 0.02 0.01 0.07 0.01
10.6: 0.43 0.01 0.01 0.05 0.01

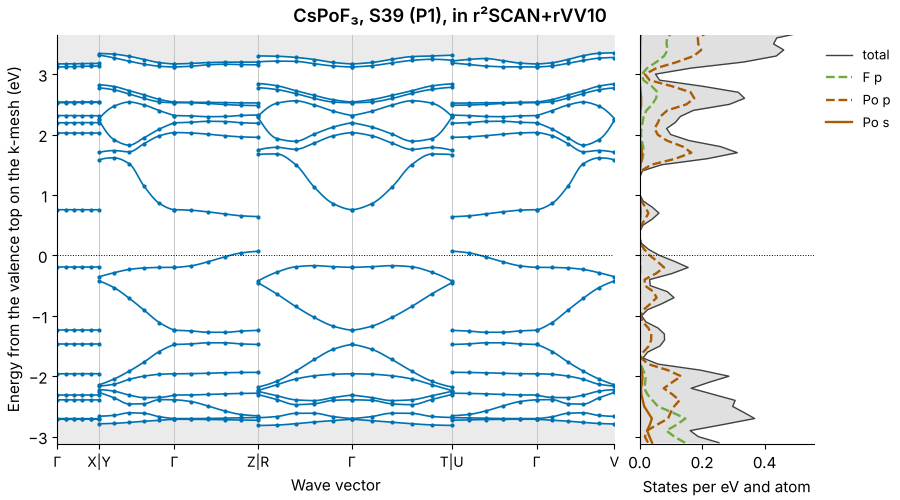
Bands and density of states of S39, in its cell of 40 atoms. The gap is 0.67 eV on the k-mesh, which misses an edge, and 0.57 eV along this path. On the mesh the valence top has most weight on Po p, and the conduction bottom on Po p. Dots are calculated levels and lines join them in order of energy; only 16 bands round the valence top were kept, and any others lie in the grey areas.

S4, an ordered state, has 40 atoms in the cell that was calculated.
Its relaxation, from the learned potential's structure, with the volume in Å³/atom, the pressure in GPa, the largest force in eV/Å and the energy in meV/atom above the last step's:
25.855 -0.82 1.130 +5.95
25.341 -0.45 1.181 +6.09
25.548 -0.38 0.643 +4.23
24.896 +0.91 1.607 +5.49
25.330 -0.21 0.569 +2.19
25.320 -0.03 0.436 +0.84
25.188 +0.31 0.850 +4.24
25.215 +0.12 0.743 +1.30
25.346 -0.10 0.770 +0.88
25.262 +0.08 0.460 +0.28
25.308 +0.02 0.262 -0.38
25.303 -0.03 0.348 -0.11
25.223 +0.09 0.442 -0.70
25.439 -0.12 0.304 -0.45
25.269 +0.01 0.360 -0.69
25.416 -0.06 0.544 +0.17
25.346 -0.11 0.408 -0.62
25.326 +0.04 0.266 -0.75
25.236 -0.03 0.390 -1.02
25.358 -0.07 0.287 -1.12
25.301 -0.01 0.145 -1.28
25.204 +0.08 0.360 -1.14
25.301 -0.01 0.146 -1.28
24.799 +0.51 0.246 -0.27
25.401 -0.03 0.852 +1.34
25.040 -0.09 0.464 +0.09
25.366 -0.01 0.670 -0.31
25.143 +0.03 0.978 +1.04
25.265 -0.02 0.194 -1.18
25.136 +0.10 0.491 -0.22
25.242 -0.15 0.588 0.00
The relaxation didn't finish. Its last structure:
P1; a 9.229, b 9.352, c 12.235, α 74.4, β 84.7, γ 86.7
Cs 0.254 0.752 0.756
Cs 0.756 0.750 0.733
Cs 0.057 0.591 0.444
Cs 0.962 0.889 0.046
Cs 0.762 0.253 0.748
Cs 0.249 0.240 0.747
Cs 0.524 0.113 0.439
Cs 0.480 0.381 0.045
Po 0.845 0.412 0.231
Po 0.110 0.213 0.255
Po 0.987 0.425 0.960
Po 0.297 0.910 0.221
Po 0.513 0.660 0.250
Po 0.514 0.564 0.542
Po 0.491 0.924 0.951
Po 0.025 0.073 0.532
F 0.019 0.282 0.568
F 0.767 0.441 0.923
F 0.031 0.840 0.552
F 0.218 0.439 0.924
F 0.292 0.558 0.600
F 0.980 0.657 0.924
F 0.743 0.556 0.553
F 0.988 0.210 0.933
F 0.386 0.499 0.396
F 0.976 0.604 0.220
F 0.524 0.517 0.716
F 0.003 0.481 0.785
F 0.508 0.784 0.562
F 0.265 0.936 0.923
F 0.528 0.329 0.585
F 0.714 0.948 0.894
F 0.794 0.073 0.552
F 0.486 0.160 0.916
F 0.245 0.055 0.568
F 0.497 0.707 0.929
F 0.686 0.247 0.223
F 0.653 0.802 0.109
F 0.000 0.004 0.710
F 0.490 0.977 0.776
Cs has 5 to 12 F at 2.87–3.65 Å (uncounted ones from 3.63); Po has 0 to 6 F at 2.06–2.46 Å (uncounted ones from 2.53).
By those neighbours, the Cs polyhedra share corners, edges and faces with one another and form a three-dimensional network; the Po polyhedra share corners with one another and form isolated groups. All the bonds between cations and anions together form isolated groups and a three-dimensional network.

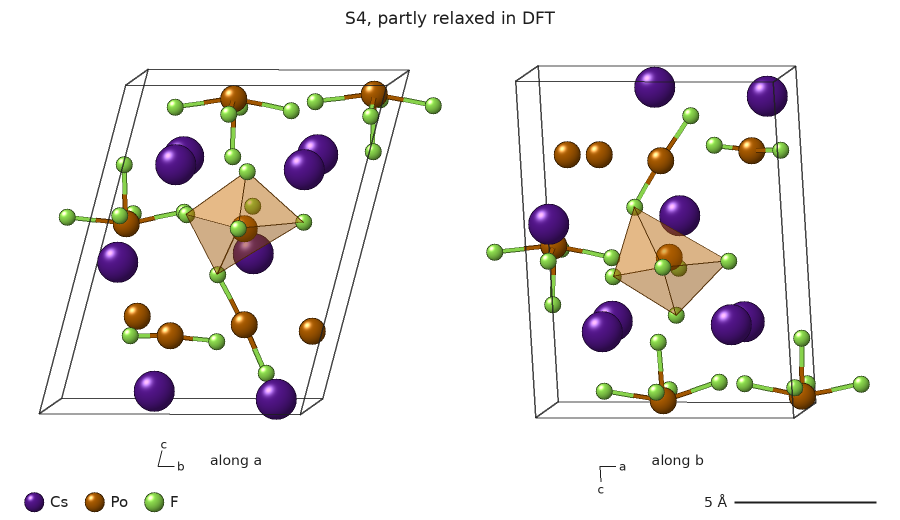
S4, partly relaxed in DFT, seen along a (left) and along b (right), with its conventional cell outlined. Polyhedra are drawn round Po where four to nine neighbours enclose it, and the bonds of Cs are left out.

Volume 25.30 Å³/atom. Energy +23.9 meV/atom above DFT's lowest, where the learned potential had +0.4 above its own lowest of these.
On the final k-mesh, 3×3×2, the largest force is 0.225 eV/Å.
The gap is 0.85 eV, and the smallest direct one 0.87 eV.
The valence top lies at k = (0.000, 0.333, 0.500) in the calculated cell's axes, and is, by the weights at the k-mesh's own edge, 83% Po p and 9% F p. Its inverse masses along x, y and z are 0.02, 0.12 and 0.05 per electron mass.
The conduction bottom lies at k = (0.333, 0.333, 0.000) in the calculated cell's axes, and is, by the weights at the k-mesh's own edge, 78% Po p, 10% Po s, 6% F p and 4% Po d. Its inverse masses along x, y and z are 5.18, 6.02 and 0.01 per electron mass.
The relaxation and the bands in r²SCAN+rVV10 took 7791 s on 16 CPU cores (AMD EPYC), not counting earlier runs of it.
In our DFT code, on that code's own k-mesh, r²SCAN without rVV10 gives a gap of 0.88 eV and the hybrid with 31.8% exact exchange 2.35 eV. That share is 1/ε∞, with ε∞ = 3.15 from r²SCAN's linear response for S39, since this one's own ε∞ wasn't calculated. Adding the shift gives 2.32 eV.
The density of states per eV and atom, smeared by 0.1 eV, against the energy in eV from the valence top. An orbital's share counts only what lies in the atoms' spheres. Energies with no states are left out. Columns: total, F p, Cs p, Cs d, Po p.
-8.0: 0.72 0.11 0.45 0.00 0.02
-7.8: 2.07 0.24 1.41 0.00 0.03
-7.6: 2.11 0.18 1.55 0.00 0.02
-7.4: 1.01 0.06 0.78 0.00 0.01
-7.2: 0.07 0.01 0.05 0.00 0.00
-7.0: 0.39 0.20 0.06 0.00 0.06
-6.8: 1.34 0.66 0.22 0.00 0.19
-6.6: 0.92 0.46 0.14 0.00 0.14
-6.4: 0.33 0.17 0.03 0.00 0.05
-6.2: 0.05 0.03 0.00 0.00 0.01
-6.0: 0.19 0.11 0.01 0.00 0.02
-5.8: 0.05 0.03 0.00 0.00 0.01
-5.6: 0.22 0.14 0.01 0.00 0.03
-5.4: 0.55 0.40 0.01 0.00 0.01
-5.2: 1.03 0.75 0.04 0.00 0.01
-5.0: 1.81 1.32 0.10 0.00 0.01
-4.8: 1.91 1.42 0.09 0.00 0.01
-4.6: 2.01 1.51 0.09 0.00 0.01
-4.4: 1.86 1.41 0.08 0.00 0.02
-4.2: 2.03 1.59 0.07 0.00 0.02
-4.0: 1.26 0.98 0.04 0.00 0.01
-3.8: 0.76 0.58 0.02 0.00 0.01
-3.6: 0.59 0.42 0.02 0.00 0.02
-3.4: 0.19 0.13 0.01 0.00 0.01
-3.2: 0.25 0.17 0.00 0.00 0.01
-3.0: 0.31 0.19 0.00 0.00 0.03
-2.8: 0.17 0.06 0.00 0.00 0.05
-2.6: 0.02 0.01 0.00 0.00 0.01
-2.2: 0.06 0.01 0.00 0.00 0.02
-2.0: 0.10 0.02 0.00 0.00 0.04
-1.8: 0.03 0.00 0.00 0.00 0.01
-1.6: 0.10 0.01 0.00 0.00 0.04
-1.4: 0.34 0.05 0.00 0.00 0.13
-1.2: 0.13 0.02 0.00 0.00 0.05
-1.0: 0.20 0.01 0.00 0.00 0.08
-0.8: 0.05 0.00 0.00 0.00 0.02
-0.6: 0.18 0.02 0.00 0.00 0.08
-0.4: 0.25 0.02 0.00 0.00 0.11
-0.2: 0.09 0.01 0.00 0.00 0.04
0.0: 0.19 0.01 0.00 0.00 0.09
0.2: 0.02 0.00 0.00 0.00 0.01
0.8: 0.06 0.00 0.00 0.00 0.03
1.0: 0.02 0.00 0.00 0.00 0.01
1.6: 0.09 0.00 0.00 0.00 0.05
1.8: 0.07 0.00 0.00 0.00 0.03
2.0: 0.01 0.00 0.00 0.00 0.00
2.2: 0.19 0.03 0.00 0.00 0.07
2.4: 0.24 0.05 0.00 0.00 0.09
2.6: 0.21 0.04 0.00 0.00 0.08
2.8: 0.34 0.06 0.00 0.00 0.13
3.0: 0.29 0.05 0.00 0.00 0.11
3.2: 0.53 0.09 0.00 0.00 0.20
3.4: 0.37 0.06 0.00 0.00 0.15
3.6: 0.54 0.09 0.00 0.01 0.24
3.8: 0.39 0.06 0.00 0.00 0.18
4.0: 0.24 0.04 0.00 0.00 0.11
4.2: 0.17 0.02 0.00 0.00 0.08
4.4: 0.22 0.04 0.00 0.00 0.10
4.6: 0.17 0.02 0.00 0.00 0.05
4.8: 0.08 0.01 0.00 0.00 0.01
5.0: 0.05 0.00 0.00 0.00 0.01
5.2: 0.14 0.01 0.00 0.01 0.01
5.4: 0.14 0.01 0.00 0.01 0.01
5.6: 0.31 0.01 0.00 0.03 0.02
5.8: 0.33 0.01 0.00 0.04 0.02
6.0: 0.34 0.01 0.00 0.05 0.02
6.2: 0.52 0.02 0.01 0.08 0.03
6.4: 0.61 0.03 0.01 0.11 0.03
6.6: 0.66 0.03 0.01 0.13 0.03
6.8: 0.71 0.03 0.01 0.15 0.03
7.0: 0.68 0.03 0.01 0.15 0.03
7.2: 0.71 0.04 0.01 0.17 0.03
7.4: 0.58 0.03 0.01 0.15 0.02
7.6: 0.60 0.03 0.01 0.17 0.02

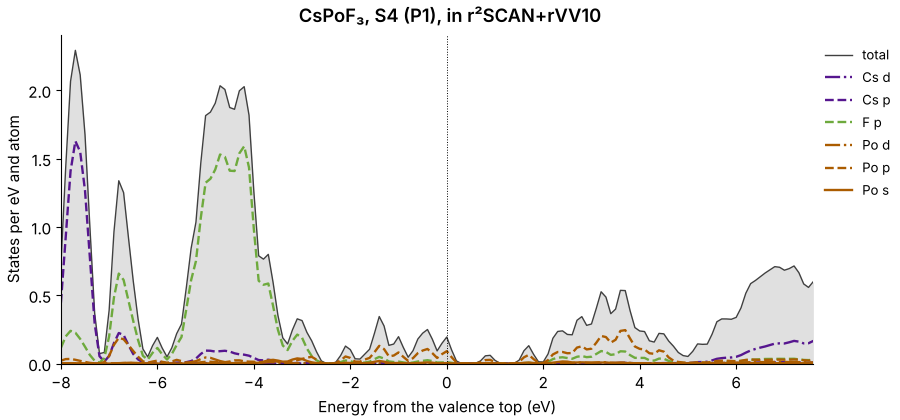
Density of states of S4, smeared by 0.1 eV. The gap on the k-mesh is 0.85 eV. The valence top has most weight on Po p, and the conduction bottom on Po p. No bands along a path were calculated for this cell of 40 atoms.

S5, an ordered state, has 40 atoms in the cell that was calculated.
Its relaxation, from the learned potential's structure, with the volume in Å³/atom, the pressure in GPa, the largest force in eV/Å and the energy in meV/atom above the last step's:
25.734 -0.69 1.050 +13.97
25.222 -0.23 1.287 +14.11
25.284 -0.20 0.687 +11.97
24.860 -0.01 1.166 +12.88
25.032 +0.14 0.388 +10.13
24.935 +0.05 0.461 +9.73
24.708 -0.01 0.397 +8.68
24.800 +0.03 1.070 +10.56
24.769 +0.04 0.615 +8.99
24.714 +0.08 0.430 +7.55
24.756 -0.12 0.560 +7.86
24.568 +0.22 0.237 +6.55
24.692 -0.30 0.634 +7.44
24.549 -0.09 0.488 +6.38
24.487 -0.23 0.447 +6.36
24.576 -0.09 0.443 +5.64
24.389 +0.03 0.333 +4.91
24.271 -0.04 0.255 +3.95
24.364 -0.10 0.302 +3.46
24.318 -0.07 0.179 +2.72
24.070 +0.12 0.428 +3.25
24.197 +0.05 0.177 +2.08
24.072 +0.09 0.439 +2.32
24.182 +0.01 0.219 +1.52
24.179 -0.01 0.319 +1.43
24.198 -0.06 0.189 +0.98
24.101 +0.18 0.437 +2.16
24.226 +0.04 0.199 +0.66
24.150 -0.03 0.198 +0.49
24.148 +0.06 0.134 +0.31
24.217 -0.01 0.098 +0.21
24.202 +0.01 0.102 +0.11
24.174 -0.01 0.167 +0.14
24.178 +0.08 0.095 +0.05
24.256 -0.04 0.099 +0.06
24.229 +0.02 0.065 +0.01
24.277 -0.06 0.107 +0.03
24.236 -0.01 0.037 0.00
Relaxed:
P1; a 9.603, b 9.693, c 10.743, α 82.4, β 79.1, γ 83.6
Cs 0.227 0.747 0.749
Cs 0.750 0.764 0.724
Cs 0.042 0.546 0.448
Cs 0.929 0.982 0.031
Cs 0.728 0.247 0.763
Cs 0.251 0.264 0.738
Cs 0.549 0.029 0.456
Cs 0.435 0.465 0.039
Po 0.855 0.326 0.248
Po 0.141 0.173 0.235
Po 0.947 0.488 0.963
Po 0.338 0.839 0.252
Po 0.623 0.685 0.239
Po 0.531 0.523 0.524
Po 0.441 0.964 0.957
Po 0.037 0.047 0.530
F 0.015 0.254 0.580
F 0.737 0.500 0.921
F 0.036 0.823 0.535
F 0.173 0.474 0.938
F 0.305 0.537 0.549
F 0.937 0.711 0.933
F 0.740 0.512 0.566
F 0.968 0.281 0.912
F 0.518 0.471 0.298
F 0.960 0.539 0.189
F 0.482 0.488 0.723
F 0.996 0.523 0.764
F 0.509 0.730 0.576
F 0.233 0.984 0.911
F 0.541 0.300 0.555
F 0.665 0.947 0.945
F 0.812 0.063 0.543
F 0.442 0.188 0.953
F 0.245 0.027 0.576
F 0.462 0.758 0.907
F 0.752 0.144 0.248
F 0.727 0.865 0.241
F 0.978 0.000 0.730
F 0.500 0.011 0.757
Cs has 6 to 11 F at 2.87–3.36 Å; Po has 0 to 5 F at 2.09–2.36 Å.
By those neighbours, the Cs polyhedra share corners, edges and faces with one another and form a three-dimensional network; no two Po share an anion. All the bonds between cations and anions together form isolated groups and a three-dimensional network.

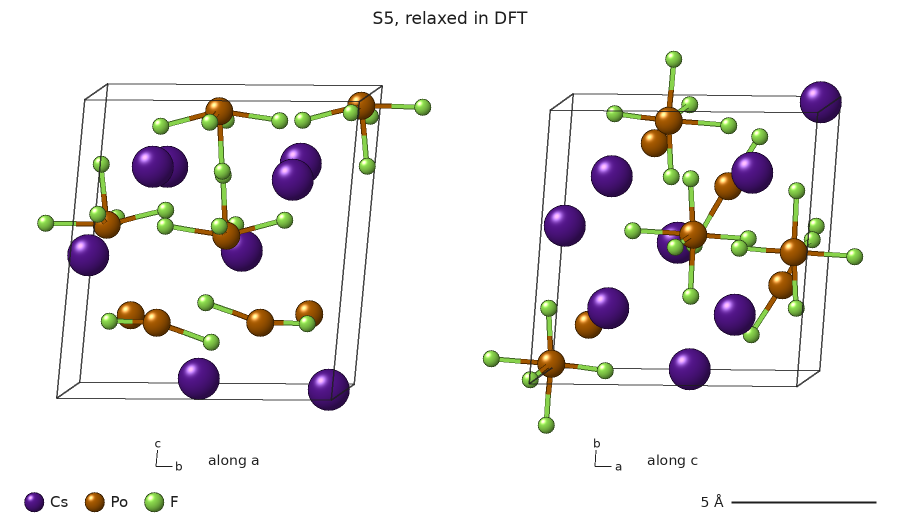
S5, relaxed in DFT, seen along a (left) and along c (right), with its conventional cell outlined. The bonds of Cs are left out.

Volume 24.24 Å³/atom. Energy +22.1 meV/atom above DFT's lowest, where the learned potential had +0.7 above its own lowest of these.
On the final k-mesh, 3×3×2, the largest force is 0.038 eV/Å.
The gap is 1.32 eV, and direct.
The valence top lies at k = (0.333, 0.333, 0.500) in the calculated cell's axes, and is, by the weights at the k-mesh's own edge, 71% Po p, 19% F p and 6% Po s. Its inverse masses along x, y and z are 0.36, 0.46 and 0.02 per electron mass.
The conduction bottom lies at k = (0.333, 0.333, 0.500) in the calculated cell's axes, and is, by the weights at the k-mesh's own edge, 73% Po p, 12% F p, 9% Po s and 3% Po d. Its inverse masses along x, y and z are 1.55, 1.54 and 0.02 per electron mass.
The relaxation and the bands in r²SCAN+rVV10 took 24381 s on 16 CPU cores (Intel(R) Xeon(R) Processor).
In our DFT code, on that code's own k-mesh, r²SCAN without rVV10 gives a gap of 1.33 eV and the hybrid with 31.8% exact exchange 2.93 eV. That share is 1/ε∞, with ε∞ = 3.15 from r²SCAN's linear response for S39, since this one's own ε∞ wasn't calculated. Adding the shift gives 2.92 eV.
The density of states per eV and atom, smeared by 0.1 eV, against the energy in eV from the valence top. An orbital's share counts only what lies in the atoms' spheres. Energies with no states are left out. Columns: total, F p, Cs p, Cs d, Po p.
-8.0: 0.37 0.05 0.25 0.00 0.01
-7.8: 1.22 0.12 0.85 0.00 0.02
-7.6: 1.66 0.16 1.17 0.00 0.02
-7.4: 1.71 0.14 1.26 0.00 0.02
-7.2: 0.95 0.07 0.72 0.00 0.01
-7.0: 0.07 0.00 0.06 0.00 0.00
-6.8: 0.06 0.03 0.01 0.00 0.01
-6.6: 0.88 0.46 0.10 0.00 0.13
-6.4: 1.20 0.59 0.19 0.00 0.17
-6.2: 0.55 0.27 0.08 0.00 0.08
-6.0: 0.30 0.16 0.03 0.00 0.05
-5.8: 0.10 0.06 0.01 0.00 0.01
-5.6: 0.25 0.15 0.01 0.00 0.03
-5.4: 0.14 0.09 0.00 0.00 0.02
-5.2: 0.10 0.07 0.00 0.00 0.00
-5.0: 0.79 0.57 0.01 0.00 0.01
-4.8: 1.64 1.19 0.06 0.00 0.02
-4.6: 2.05 1.50 0.11 0.01 0.02
-4.4: 2.19 1.64 0.09 0.01 0.02
-4.2: 2.08 1.57 0.10 0.00 0.02
-4.0: 2.42 1.90 0.08 0.00 0.01
-3.8: 1.60 1.27 0.05 0.00 0.01
-3.6: 0.58 0.44 0.01 0.00 0.01
-3.4: 0.45 0.30 0.01 0.00 0.03
-3.2: 0.10 0.07 0.00 0.00 0.01
-3.0: 0.11 0.08 0.00 0.00 0.00
-2.8: 0.37 0.26 0.01 0.00 0.02
-2.6: 0.20 0.07 0.00 0.00 0.06
-2.4: 0.07 0.02 0.00 0.00 0.02
-2.2: 0.01 0.00 0.00 0.00 0.00
-2.0: 0.15 0.03 0.00 0.00 0.06
-1.8: 0.09 0.01 0.00 0.00 0.04
-1.4: 0.08 0.02 0.00 0.00 0.03
-1.2: 0.33 0.06 0.00 0.00 0.12
-1.0: 0.13 0.02 0.00 0.00 0.05
-0.8: 0.20 0.01 0.00 0.00 0.09
-0.6: 0.22 0.02 0.00 0.00 0.09
-0.4: 0.17 0.02 0.00 0.00 0.07
-0.2: 0.19 0.02 0.00 0.00 0.08
0.0: 0.17 0.02 0.00 0.00 0.07
0.2: 0.01 0.00 0.00 0.00 0.00
1.2: 0.03 0.00 0.00 0.00 0.01
1.4: 0.06 0.00 0.00 0.00 0.03
1.6: 0.13 0.01 0.00 0.00 0.06
1.8: 0.03 0.00 0.00 0.00 0.01
2.2: 0.07 0.01 0.00 0.00 0.03
2.4: 0.10 0.01 0.00 0.00 0.04
2.6: 0.06 0.01 0.00 0.00 0.02
2.8: 0.27 0.05 0.00 0.00 0.11
3.0: 0.54 0.09 0.00 0.00 0.22
3.2: 0.47 0.07 0.00 0.00 0.20
3.4: 0.42 0.07 0.00 0.00 0.17
3.6: 0.45 0.08 0.00 0.01 0.19
3.8: 0.38 0.07 0.00 0.00 0.17
4.0: 0.39 0.07 0.00 0.00 0.19
4.2: 0.47 0.09 0.00 0.01 0.22
4.4: 0.14 0.03 0.00 0.00 0.06
4.6: 0.01 0.00 0.00 0.00 0.00
4.8: 0.06 0.00 0.00 0.00 0.01
5.0: 0.13 0.01 0.00 0.01 0.01
5.2: 0.09 0.00 0.00 0.01 0.01
5.4: 0.23 0.01 0.00 0.03 0.01
5.6: 0.24 0.01 0.00 0.03 0.01
5.8: 0.20 0.01 0.00 0.03 0.01
6.0: 0.19 0.01 0.00 0.03 0.01
6.2: 0.18 0.01 0.00 0.03 0.01
6.4: 0.37 0.01 0.00 0.07 0.01
6.6: 0.51 0.02 0.01 0.10 0.02
6.8: 0.53 0.02 0.01 0.12 0.02
7.0: 0.75 0.04 0.01 0.18 0.02
7.2: 0.86 0.04 0.01 0.21 0.03
7.4: 0.84 0.04 0.01 0.21 0.03
7.6: 0.81 0.04 0.01 0.21 0.03

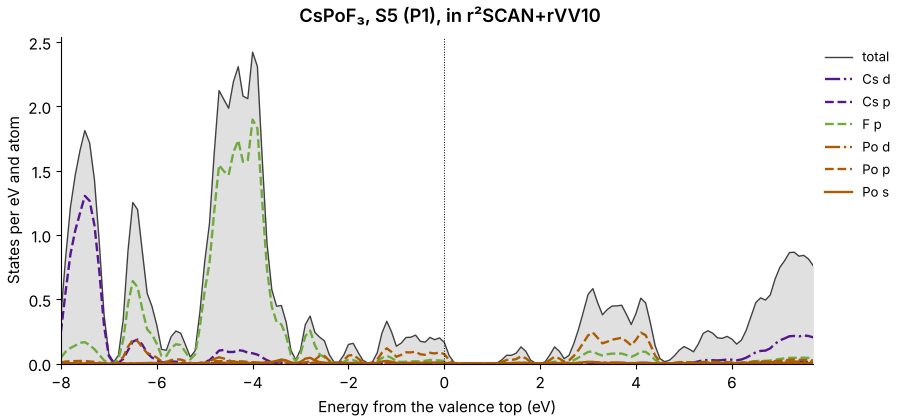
Density of states of S5, smeared by 0.1 eV. The gap on the k-mesh is 1.32 eV. The valence top has most weight on Po p, and the conduction bottom on Po p. No bands along a path were calculated for this cell of 40 atoms.

S58, an ordered state, has 20 atoms in the cell that was calculated.
Its relaxation, from the learned potential's structure, with the volume in Å³/atom, the pressure in GPa, the largest force in eV/Å and the energy in meV/atom above the last step's:
24.124 -0.90 0.666 +8.87
23.645 -0.50 0.769 +8.43
23.061 -0.06 0.798 +6.64
22.559 +0.89 0.524 +5.88
22.886 +0.61 0.535 +5.19
23.427 -0.30 0.680 +6.67
23.315 -0.28 0.923 +3.85
23.157 -0.53 0.788 +6.02
22.879 +0.36 0.401 +3.44
22.969 -0.08 0.307 +1.77
23.028 -0.11 0.249 +1.02
22.917 +0.03 0.199 +0.98
22.899 +0.04 0.136 +0.62
22.912 0.00 0.206 +0.57
22.906 -0.06 0.077 +0.43
22.821 -0.02 0.128 +0.36
22.765 +0.03 0.075 +0.26
22.556 +0.02 0.144 +0.14
22.542 +0.02 0.063 -0.01
22.706 -0.08 0.133 +0.09
22.598 0.00 0.024 -0.08
22.627 -0.03 0.038 -0.09
22.592 -0.04 0.038 -0.14
22.564 -0.02 0.037 -0.17
22.514 -0.02 0.024 -0.19
22.459 -0.01 0.026 -0.20
22.207 +0.22 0.080 0.00
The relaxation didn't finish. Its last structure:
P1; a 4.367, b 6.618, c 15.694, α 82.1, β 89.3, γ 89.8
Cs 0.557 0.617 0.058
Cs 0.558 0.023 0.422
Cs 0.115 0.456 0.573
Cs 0.131 0.106 0.171
Po 0.913 0.151 0.920
Po 0.096 0.795 0.785
Po 0.604 0.924 0.658
Po 0.765 0.559 0.312
F 0.617 0.162 0.023
F 0.084 0.336 0.361
F 0.064 0.911 0.014
F 0.624 0.511 0.451
F 0.625 0.850 0.244
F 0.624 0.316 0.242
F 0.580 0.934 0.903
F 0.582 0.339 0.856
F 0.085 0.746 0.362
F 0.081 0.592 0.211
F 0.076 0.014 0.554
F 0.070 0.401 0.981
Cs has 3 or 10 F at 2.88–3.50 Å (uncounted ones from 3.54); Po has 2 to 6 F at 2.06–3.12 Å.
By those neighbours, the Cs polyhedra share corners, edges and faces with one another and form sheets; the Po polyhedra share corners with one another and form isolated groups and chains. All the bonds between cations and anions together form sheets.

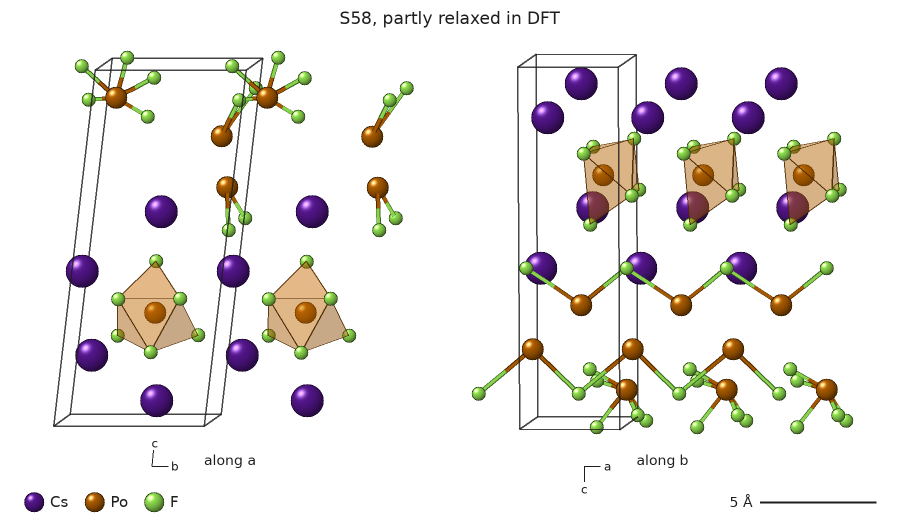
S58, partly relaxed in DFT, seen along a (left) and along b (right), with its conventional cell outlined. Polyhedra are drawn round Po where four to nine neighbours enclose it, and the bonds of Cs are left out.

Volume 22.46 Å³/atom. Energy +15.7 meV/atom above DFT's lowest, where the learned potential had +15.1 above its own lowest of these.
On the final k-mesh, 5×4×2, the largest force is 0.025 eV/Å.
The gap is 0.70 eV, and the smallest direct one 0.71 eV.
The valence top lies at X, and is, by the weights at the k-mesh's own edge, 79% Po p, 13% F p and 4% Po s. Its inverse masses along x, y and z are 0.60, 0.17 and 0.01 per electron mass.
The conduction bottom lies at Z, and is, by the weights at the k-mesh's own edge, 75% Po p, 8% Po s, 6% F p and 3% Po d. Its inverse masses along x, y and z are 5.76, 0.04 and 0.05 per electron mass.
The relaxation and the bands in r²SCAN+rVV10 took 4656 s on 16 CPU cores (AMD EPYC).
In our DFT code, on that code's own k-mesh, r²SCAN without rVV10 gives a gap of 0.75 eV and the hybrid with 31.8% exact exchange 2.39 eV. That share is 1/ε∞, with ε∞ = 3.15 from r²SCAN's linear response for S39, since this one's own ε∞ wasn't calculated. Adding the shift gives 2.34 eV.
The bands nearest the valence top, in eV from it:
Γ: -3.84 -3.69 -3.52 -3.29 -2.29 -2.14 -1.84 -0.06 0.71 2.13 2.42 3.02 3.12 3.31 3.53 3.59
X: -3.85 -3.76 -3.68 -3.06 -2.23 -2.17 -1.86 0.00 0.71 2.34 2.75 3.05 3.12 3.22 3.44 3.75
Y: -4.04 -3.55 -3.45 -3.02 -2.50 -2.34 -1.37 -1.07 2.07 2.50 2.60 2.63 3.34 3.58 3.65 3.71
Z: -3.85 -3.69 -3.52 -3.29 -2.30 -2.13 -1.84 -0.06 0.70 2.14 2.42 2.98 3.12 3.29 3.54 3.62
R: -4.05 -3.64 -3.60 -3.05 -2.48 -2.31 -1.26 -1.16 2.21 2.55 2.58 2.89 3.12 3.78 3.87 3.90
T: -4.03 -3.55 -3.45 -3.02 -2.50 -2.34 -1.37 -1.07 2.07 2.51 2.59 2.62 3.35 3.59 3.62 3.73
U: -3.85 -3.76 -3.68 -3.06 -2.23 -2.17 -1.86 0.00 0.71 2.34 2.75 3.04 3.14 3.20 3.44 3.74
V: -4.05 -3.64 -3.60 -3.05 -2.48 -2.31 -1.26 -1.16 2.21 2.54 2.59 2.89 3.12 3.78 3.86 3.91
0.5 of the way from Γ to X: -3.82 -3.69 -3.66 -3.17 -2.26 -2.15 -1.85 -0.03 0.71 2.30 2.49 3.08 3.18 3.26 3.37 3.67
0.5 of the way from Y to Γ: -3.99 -3.67 -3.48 -3.12 -2.61 -2.00 -1.96 -0.36 1.81 2.29 2.41 2.79 3.36 3.39 3.45 3.60
0.5 of the way from Γ to Z: -3.85 -3.69 -3.52 -3.29 -2.30 -2.13 -1.84 -0.06 0.70 2.14 2.42 3.00 3.12 3.30 3.53 3.61
0.5 of the way from R to Γ: -3.98 -3.69 -3.61 -3.09 -2.60 -2.00 -1.96 -0.36 1.87 2.26 2.62 2.85 3.31 3.41 3.52 3.65
0.5 of the way from Γ to T: -3.99 -3.67 -3.48 -3.12 -2.61 -2.00 -1.96 -0.36 1.81 2.29 2.41 2.80 3.36 3.38 3.45 3.61
0.5 of the way from U to Γ: -3.82 -3.69 -3.66 -3.17 -2.26 -2.15 -1.85 -0.03 0.71 2.30 2.49 3.08 3.17 3.26 3.37 3.67
0.5 of the way from Γ to V: -3.98 -3.69 -3.61 -3.09 -2.60 -2.00 -1.96 -0.36 1.87 2.26 2.62 2.84 3.31 3.41 3.52 3.65
The density of states per eV and atom, smeared by 0.1 eV, against the energy in eV from the valence top. An orbital's share counts only what lies in the atoms' spheres. Energies with no states are left out. Columns: total, F p, Cs p, Cs d, Po s, Po p.
-8.0: 1.00 0.11 0.70 0.00 0.00 0.02
-7.8: 0.63 0.07 0.45 0.00 0.00 0.01
-7.6: 0.21 0.02 0.16 0.00 0.00 0.00
-7.4: 0.19 0.10 0.03 0.00 0.00 0.03
-7.2: 1.05 0.55 0.13 0.00 0.00 0.15
-7.0: 1.06 0.54 0.17 0.00 0.00 0.15
-6.8: 0.58 0.28 0.10 0.00 0.01 0.08
-6.6: 0.12 0.06 0.02 0.00 0.00 0.02
-6.0: 0.12 0.08 0.00 0.00 0.00 0.00
-5.8: 0.69 0.49 0.03 0.00 0.00 0.00
-5.6: 1.01 0.72 0.05 0.00 0.00 0.01
-5.4: 1.08 0.79 0.05 0.00 0.00 0.01
-5.2: 1.55 1.16 0.07 0.00 0.00 0.01
-5.0: 1.45 1.08 0.06 0.00 0.00 0.01
-4.8: 1.56 1.17 0.06 0.00 0.00 0.02
-4.6: 1.62 1.24 0.06 0.00 0.00 0.02
-4.4: 1.90 1.45 0.06 0.00 0.00 0.04
-4.2: 1.75 1.35 0.05 0.00 0.00 0.04
-4.0: 0.60 0.46 0.01 0.00 0.00 0.02
-3.8: 0.47 0.32 0.01 0.00 0.02 0.02
-3.6: 0.57 0.41 0.02 0.00 0.02 0.02
-3.4: 0.14 0.10 0.01 0.00 0.01 0.00
-3.2: 0.22 0.15 0.01 0.00 0.04 0.00
-3.0: 0.25 0.18 0.01 0.00 0.04 0.01
-2.8: 0.03 0.01 0.00 0.00 0.00 0.01
-2.6: 0.29 0.09 0.00 0.00 0.00 0.10
-2.4: 0.15 0.04 0.00 0.00 0.00 0.05
-2.2: 0.37 0.07 0.00 0.00 0.01 0.14
-2.0: 0.34 0.05 0.00 0.00 0.01 0.14
-1.8: 0.15 0.02 0.00 0.00 0.00 0.07
-1.6: 0.16 0.01 0.00 0.00 0.00 0.07
-1.4: 0.03 0.00 0.00 0.00 0.00 0.01
-1.0: 0.03 0.00 0.00 0.00 0.00 0.02
-0.8: 0.16 0.01 0.00 0.00 0.00 0.07
-0.6: 0.01 0.00 0.00 0.00 0.00 0.01
-0.4: 0.04 0.00 0.00 0.00 0.00 0.02
-0.2: 0.17 0.01 0.00 0.00 0.00 0.08
0.0: 0.09 0.01 0.00 0.00 0.00 0.04
0.2: 0.01 0.00 0.00 0.00 0.00 0.00
0.6: 0.05 0.00 0.00 0.00 0.00 0.02
0.8: 0.05 0.00 0.00 0.00 0.00 0.02
1.6: 0.01 0.00 0.00 0.00 0.00 0.01
1.8: 0.20 0.01 0.00 0.00 0.01 0.10
2.0: 0.33 0.02 0.00 0.00 0.01 0.16
2.2: 0.13 0.01 0.00 0.00 0.00 0.06
2.4: 0.19 0.03 0.00 0.00 0.01 0.08
2.6: 0.46 0.08 0.00 0.00 0.02 0.19
2.8: 0.31 0.06 0.00 0.00 0.01 0.13
3.0: 0.27 0.05 0.00 0.00 0.01 0.11
3.2: 0.44 0.08 0.00 0.01 0.01 0.18
3.4: 0.57 0.11 0.00 0.01 0.00 0.24
3.6: 0.61 0.12 0.00 0.01 0.01 0.26
3.8: 0.35 0.07 0.00 0.01 0.00 0.15
4.0: 0.05 0.01 0.00 0.00 0.00 0.02
4.2: 0.07 0.00 0.00 0.00 0.00 0.01
4.4: 0.05 0.00 0.00 0.00 0.00 0.01
4.6: 0.18 0.01 0.01 0.02 0.00 0.01
4.8: 0.07 0.00 0.00 0.01 0.00 0.00
5.0: 0.10 0.00 0.00 0.02 0.00 0.01
5.2: 0.27 0.01 0.00 0.05 0.00 0.02
5.4: 0.31 0.01 0.00 0.06 0.00 0.02
5.6: 0.27 0.01 0.00 0.05 0.00 0.01
5.8: 0.47 0.02 0.01 0.10 0.00 0.02
6.0: 0.65 0.03 0.01 0.16 0.00 0.02
6.2: 0.81 0.04 0.02 0.21 0.00 0.02
6.4: 0.71 0.03 0.01 0.19 0.00 0.02
6.6: 0.64 0.03 0.01 0.18 0.00 0.02
6.8: 0.55 0.03 0.01 0.16 0.00 0.01
7.0: 0.66 0.03 0.01 0.19 0.00 0.02
7.2: 0.56 0.03 0.01 0.16 0.00 0.02
7.4: 0.55 0.02 0.01 0.16 0.00 0.02

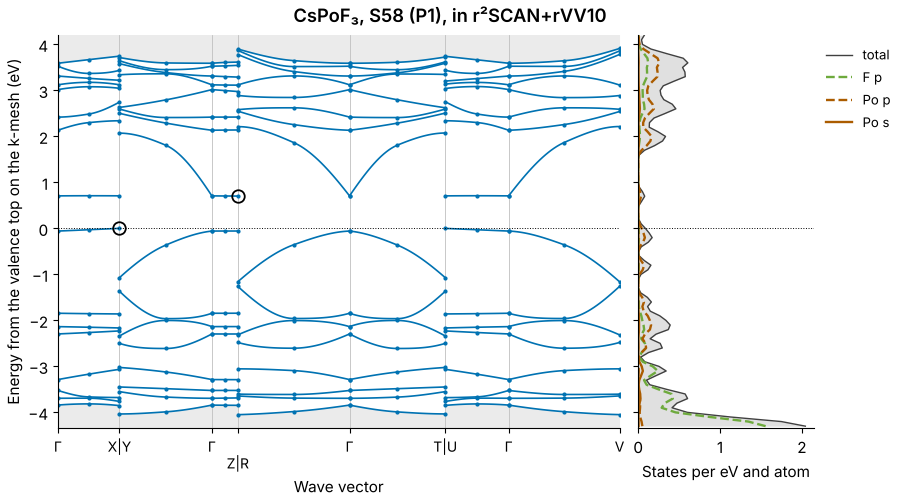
Bands and density of states of S58, in its cell of 20 atoms. The gap is 0.70 eV and indirect. The valence top lies at X with most weight on Po p, and the conduction bottom at Z with most on Po p. Dots are calculated levels and lines join them in order of energy; only 16 bands round the valence top were kept, and any others lie in the grey areas. Rings mark the band edges.

S6, an ordered state, has 40 atoms in the cell that was calculated.
Its relaxation, from the learned potential's structure, with the volume in Å³/atom, the pressure in GPa, the largest force in eV/Å and the energy in meV/atom above the last step's:
25.906 -0.79 1.065 +14.19
25.392 -0.46 1.382 +14.37
25.191 +0.30 0.833 +11.85
24.976 +0.58 1.992 +15.19
25.101 -0.07 0.711 +9.65
24.748 +0.03 0.881 +11.47
25.125 -0.09 0.659 +9.85
25.026 -0.07 0.609 +8.79
24.923 -0.03 0.523 +8.09
24.995 +0.09 0.706 +9.43
24.964 -0.11 0.788 +7.53
25.052 -0.02 0.677 +6.78
24.926 -0.09 0.998 +8.46
24.914 +0.03 0.374 +4.84
24.887 +0.01 0.661 +3.69
24.722 +0.11 0.536 +3.56
24.888 -0.04 0.621 +4.54
24.893 -0.14 0.384 +2.10
24.788 +0.21 0.383 +2.58
24.821 +0.10 0.509 +2.96
24.809 +0.06 0.419 +1.35
24.813 +0.09 0.519 +1.67
24.827 -0.01 0.301 +0.89
24.771 +0.05 0.245 +1.21
24.836 -0.04 0.400 +0.76
24.736 +0.12 0.254 +0.83
24.759 -0.01 0.347 +0.78
24.805 +0.05 0.189 +0.58
24.700 +0.02 0.341 +0.32
24.793 -0.01 0.285 +0.32
24.771 +0.01 0.151 +0.20
24.736 +0.01 0.351 +0.35
24.737 -0.01 0.092 +0.11
24.735 +0.03 0.118 +0.12
24.742 -0.01 0.086 +0.04
24.724 +0.08 0.070 +0.06
24.759 0.00 0.045 +0.01
24.739 0.00 0.049 +0.01
24.722 +0.03 0.018 0.00
Relaxed:
P1; a 9.258, b 9.312, c 12.283, α 87.7, β 69.3, γ 86.6
Cs 0.238 0.769 0.248
Cs 0.221 0.260 0.265
Cs 0.347 0.008 0.558
Cs 0.101 0.026 0.953
Cs 0.737 0.271 0.253
Cs 0.731 0.749 0.259
Cs 0.846 0.510 0.557
Cs 0.632 0.515 0.960
Po 0.732 0.152 0.766
Po 0.854 0.854 0.754
Po 0.589 0.026 0.047
Po 0.162 0.633 0.750
Po 0.355 0.364 0.752
Po 0.378 0.510 0.475
Po 0.095 0.518 0.033
Po 0.874 0.004 0.469
F 0.682 0.001 0.413
F 0.541 0.242 0.098
F 0.113 0.005 0.444
F 0.573 0.799 0.073
F 0.397 0.733 0.436
F 0.356 0.025 0.057
F 0.396 0.288 0.437
F 0.778 0.007 0.108
F 0.562 0.477 0.752
F 0.641 0.101 0.625
F 0.470 0.514 0.295
F 0.479 0.008 0.224
F 0.175 0.515 0.433
F 0.070 0.739 0.069
F 0.618 0.507 0.446
F 0.073 0.294 0.073
F 0.887 0.231 0.440
F 0.855 0.523 0.069
F 0.904 0.783 0.427
F 0.302 0.519 0.070
F 0.807 0.185 0.916
F 0.184 0.215 0.744
F 0.975 0.018 0.290
F 0.010 0.514 0.213
Cs has 5 to 12 F at 2.84–3.52 Å (uncounted ones from 3.59); Po has 0 to 5 F at 2.05–2.26 Å.
By those neighbours, the Cs polyhedra share corners, edges and faces with one another and form a three-dimensional network; no two Po share an anion. All the bonds between cations and anions together form isolated groups and a three-dimensional network.

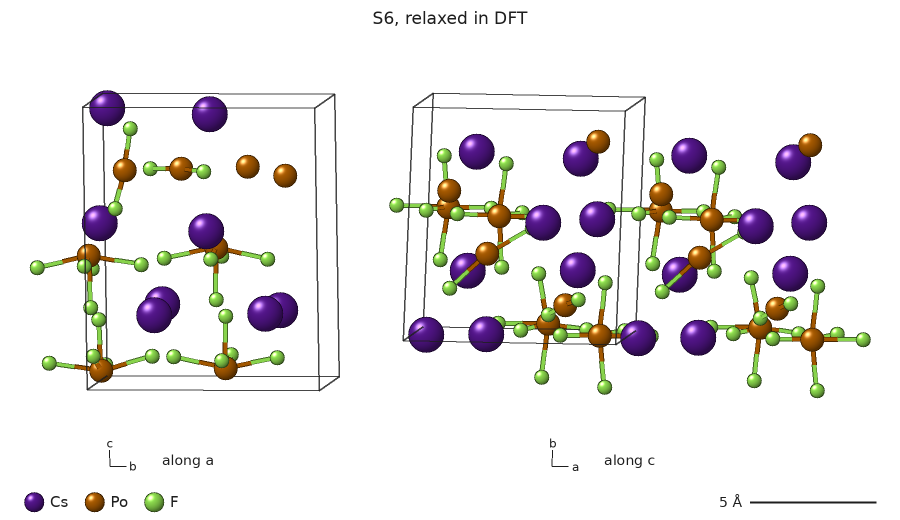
S6, relaxed in DFT, seen along a (left) and along c (right), with its conventional cell outlined. The bonds of Cs are left out.

Volume 24.72 Å³/atom. Energy +20.2 meV/atom above DFT's lowest, where the learned potential had +0.8 above its own lowest of these.
On the final k-mesh, 3×3×2, the largest force is 0.024 eV/Å.
The gap is 1.30 eV, and direct to within 0.005 eV.
The valence top lies at k = (0.333, 0.333, 0.000) in the calculated cell's axes, and is, by the weights at the k-mesh's own edge, 85% Po p and 10% F p. Its inverse masses along x, y and z are 1.18, 1.19 and 0.02 per electron mass.
The conduction bottom lies at k = (0.333, 0.333, 0.500) in the calculated cell's axes, and is, by the weights at the k-mesh's own edge, 76% Po p, 8% F p, 8% Po s and 4% Po d. Its inverse masses along x, y and z are 1.29, 1.40 and 0.02 per electron mass.
The relaxation and the bands in r²SCAN+rVV10 took 19727 s on 16 CPU cores (AMD EPYC).
In our DFT code, on that code's own k-mesh, r²SCAN without rVV10 gives a gap of 1.31 eV and the hybrid with 31.8% exact exchange 2.87 eV. That share is 1/ε∞, with ε∞ = 3.15 from r²SCAN's linear response for S39, since this one's own ε∞ wasn't calculated. Adding the shift gives 2.86 eV.
The density of states per eV and atom, smeared by 0.1 eV, against the energy in eV from the valence top. An orbital's share counts only what lies in the atoms' spheres. Energies with no states are left out. Columns: total, F p, Cs p, Cs d, Po p.
-8.0: 1.23 0.18 0.78 0.00 0.03
-7.8: 2.13 0.22 1.50 0.00 0.03
-7.6: 1.80 0.14 1.35 0.00 0.01
-7.4: 0.60 0.04 0.48 0.00 0.00
-7.2: 0.05 0.02 0.02 0.00 0.00
-7.0: 0.66 0.34 0.09 0.00 0.10
-6.8: 1.39 0.68 0.23 0.00 0.20
-6.6: 0.81 0.41 0.11 0.00 0.12
-6.4: 0.11 0.06 0.01 0.00 0.02
-6.2: 0.10 0.06 0.01 0.00 0.01
-6.0: 0.14 0.08 0.01 0.00 0.02
-5.8: 0.03 0.02 0.00 0.00 0.00
-5.6: 0.30 0.20 0.01 0.00 0.03
-5.4: 0.83 0.60 0.02 0.00 0.01
-5.2: 1.23 0.89 0.06 0.00 0.01
-5.0: 1.77 1.29 0.10 0.00 0.01
-4.8: 1.77 1.32 0.08 0.00 0.01
-4.6: 1.89 1.42 0.10 0.00 0.01
-4.4: 1.78 1.35 0.08 0.00 0.02
-4.2: 1.95 1.54 0.06 0.00 0.02
-4.0: 1.39 1.08 0.04 0.00 0.02
-3.8: 0.87 0.65 0.03 0.00 0.02
-3.6: 0.33 0.24 0.01 0.00 0.01
-3.4: 0.29 0.20 0.01 0.00 0.01
-3.2: 0.31 0.21 0.00 0.00 0.01
-3.0: 0.04 0.02 0.00 0.00 0.01
-2.8: 0.19 0.05 0.00 0.00 0.07
-2.6: 0.05 0.01 0.00 0.00 0.02
-2.2: 0.05 0.01 0.00 0.00 0.02
-2.0: 0.16 0.03 0.00 0.00 0.07
-1.8: 0.04 0.01 0.00 0.00 0.02
-1.6: 0.14 0.02 0.00 0.00 0.05
-1.4: 0.23 0.04 0.00 0.00 0.08
-1.2: 0.12 0.02 0.00 0.00 0.04
-1.0: 0.23 0.01 0.00 0.00 0.10
-0.8: 0.25 0.02 0.00 0.00 0.10
-0.6: 0.14 0.01 0.00 0.00 0.06
-0.4: 0.13 0.01 0.00 0.00 0.06
-0.2: 0.14 0.01 0.00 0.00 0.06
0.0: 0.10 0.01 0.00 0.00 0.05
0.2: 0.01 0.00 0.00 0.00 0.00
1.2: 0.04 0.00 0.00 0.00 0.02
1.4: 0.11 0.01 0.00 0.00 0.05
1.6: 0.09 0.00 0.00 0.00 0.04
2.0: 0.03 0.00 0.00 0.00 0.01
2.2: 0.15 0.02 0.00 0.00 0.06
2.4: 0.20 0.04 0.00 0.00 0.08
2.6: 0.34 0.06 0.00 0.00 0.13
2.8: 0.38 0.07 0.00 0.00 0.14
3.0: 0.49 0.08 0.00 0.00 0.18
3.2: 0.34 0.05 0.00 0.00 0.14
3.4: 0.37 0.06 0.00 0.00 0.16
3.6: 0.41 0.07 0.00 0.00 0.18
3.8: 0.39 0.07 0.00 0.00 0.18
4.0: 0.36 0.07 0.00 0.00 0.17
4.2: 0.10 0.02 0.00 0.00 0.04
4.4: 0.22 0.03 0.00 0.01 0.09
4.6: 0.20 0.02 0.00 0.01 0.05
4.8: 0.03 0.00 0.00 0.00 0.00
5.0: 0.02 0.00 0.00 0.00 0.00
5.2: 0.17 0.01 0.00 0.02 0.01
5.4: 0.20 0.01 0.00 0.03 0.01
5.6: 0.27 0.01 0.00 0.04 0.02
5.8: 0.33 0.01 0.00 0.05 0.02
6.0: 0.36 0.02 0.00 0.05 0.02
6.2: 0.48 0.02 0.01 0.08 0.03
6.4: 0.62 0.03 0.01 0.11 0.03
6.6: 0.63 0.03 0.01 0.12 0.03
6.8: 0.66 0.03 0.01 0.15 0.02
7.0: 0.62 0.03 0.01 0.15 0.02
7.2: 0.70 0.03 0.01 0.18 0.03
7.4: 0.64 0.03 0.01 0.17 0.02
7.6: 0.68 0.03 0.01 0.19 0.02

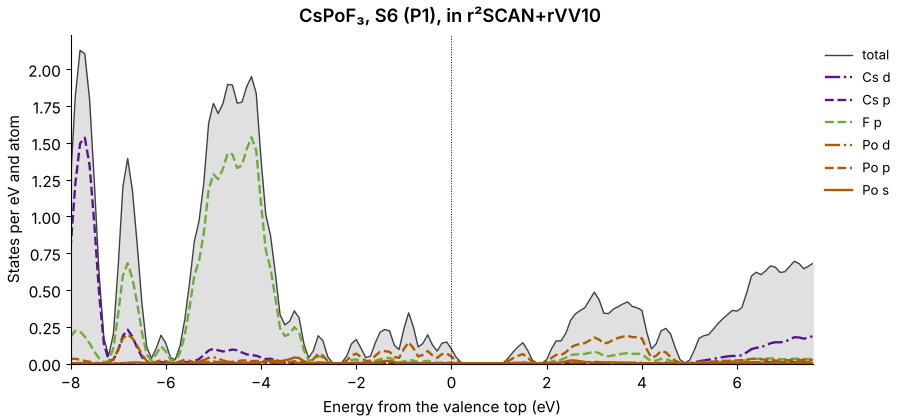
Density of states of S6, smeared by 0.1 eV. The gap on the k-mesh is 1.30 eV. The valence top has most weight on Po p, and the conduction bottom on Po p. No bands along a path were calculated for this cell of 40 atoms.

S7, an ordered state, has 20 atoms in the cell that was calculated.
Its relaxation, from the learned potential's structure, with the volume in Å³/atom, the pressure in GPa, the largest force in eV/Å and the energy in meV/atom above the last step's:
25.510 -0.74 1.079 +19.22
25.003 -0.51 1.506 +20.29
24.601 +0.24 0.965 +17.03
24.540 +0.08 0.852 +17.74
24.353 +0.67 0.838 +16.55
24.574 +0.20 0.437 +12.96
24.734 -0.79 0.603 +14.34
24.440 -0.08 0.286 +11.68
24.541 -0.32 0.490 +11.57
24.656 -0.43 0.478 +10.44
24.416 -0.24 0.257 +8.68
24.189 +0.03 0.295 +5.96
24.112 +0.02 0.317 +4.89
24.210 +0.04 0.412 +4.51
24.346 -0.12 0.409 +4.76
24.184 -0.15 0.303 +2.79
24.088 +0.19 0.278 +2.88
24.191 +0.04 0.287 +2.08
24.189 -0.05 0.249 +1.90
24.058 +0.07 0.137 +1.30
24.125 +0.06 0.109 +1.25
24.141 +0.02 0.062 +0.75
24.153 +0.01 0.113 +0.58
24.166 -0.05 0.077 +0.38
24.127 +0.06 0.073 +0.25
24.163 -0.01 0.057 +0.15
24.160 +0.03 0.036 +0.08
24.200 0.00 0.046 +0.04
24.200 +0.02 0.025 0.00
24.201 +0.02 0.016 0.00
Relaxed:
P1; a 6.533, b 7.069, c 10.746, α 77.3, β 89.2, γ 89.9
Cs 0.513 0.527 0.245
Cs 0.002 0.992 0.263
Cs 0.497 0.915 0.542
Cs 0.015 0.595 0.959
Po 0.126 0.167 0.765
Po 0.534 0.342 0.742
Po 0.502 0.088 0.036
Po 0.004 0.430 0.475
F 0.784 0.233 0.431
F 0.228 0.247 0.417
F 0.737 0.877 0.043
F 0.731 0.273 0.078
F 0.288 0.284 0.090
F 0.780 0.654 0.450
F 0.519 0.994 0.236
F 0.230 0.648 0.448
F 0.971 0.473 0.706
F 0.263 0.884 0.785
F 0.999 0.522 0.279
F 0.277 0.856 0.070
Cs has 6 to 11 F at 2.92–3.39 Å; Po has 1 to 5 F at 2.07–3.00 Å (uncounted ones from 2.56).
By those neighbours, the Cs polyhedra share corners, edges and faces with one another and form a three-dimensional network; the Po polyhedra share corners with one another and form isolated groups. All the bonds between cations and anions together form a three-dimensional network.

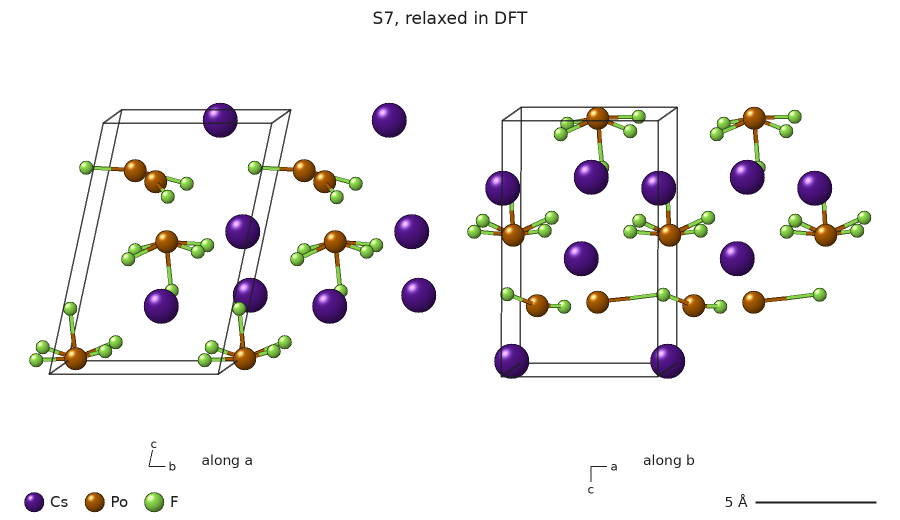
S7, relaxed in DFT, seen along a (left) and along b (right), with its conventional cell outlined. The bonds of Cs are left out.

Volume 24.20 Å³/atom. Energy +17.4 meV/atom above DFT's lowest, where the learned potential had +0.8 above its own lowest of these.
On the final k-mesh, 4×4×2, the largest force is 0.020 eV/Å.
The gap is 1.97 eV, and the smallest direct one 2.05 eV.
The valence top lies at X, and is, by the weights at the k-mesh's own edge, 76% Po p, 16% F p and 4% Po s. Its inverse masses along x, y and z are 0.43, 0.10 and 0.03 per electron mass.
The conduction bottom lies at Y, and is, by the weights at the k-mesh's own edge, 71% Po p, 13% F p, 10% Po s and 3% Po d. Its inverse masses along x, y and z are 0.15, 0.18 and 0.03 per electron mass.
The relaxation and the bands in r²SCAN+rVV10 took 12200 s on 16 CPU cores (Intel(R) Xeon(R) Processor).
In our DFT code, on that code's own k-mesh, r²SCAN without rVV10 gives a gap of 1.96 eV and the hybrid with 31.8% exact exchange 3.73 eV. That share is 1/ε∞, with ε∞ = 3.15 from r²SCAN's linear response for S39, since this one's own ε∞ wasn't calculated. Adding the shift gives 3.74 eV.
The bands nearest the valence top, in eV from it:
Γ: -3.69 -3.64 -3.40 -2.89 -2.08 -1.20 -0.56 -0.04 2.39 2.97 3.00 3.29 3.58 3.65 4.14 4.24
X: -3.67 -3.66 -3.38 -2.87 -2.09 -1.26 -0.62 0.00 2.35 2.95 2.99 3.19 3.52 3.63 4.08 4.34
Y: -3.73 -3.65 -3.37 -2.85 -2.00 -1.21 -0.54 -0.19 1.97 2.75 3.01 3.35 3.45 4.02 4.22 4.32
Z: -3.68 -3.67 -3.41 -2.86 -2.08 -1.21 -0.56 -0.03 2.38 3.00 3.02 3.27 3.46 3.67 4.11 4.19
R_2: -3.70 -3.63 -3.37 -2.86 -1.99 -1.18 -0.66 -0.16 2.02 2.68 3.00 3.38 3.52 4.07 4.20 4.33
T_2: -3.73 -3.66 -3.36 -2.84 -2.00 -1.20 -0.55 -0.18 1.98 2.75 2.91 3.26 3.48 4.08 4.26 4.38
U_2: -3.68 -3.66 -3.38 -2.85 -2.09 -1.25 -0.66 0.00 2.30 2.94 2.99 3.23 3.56 3.71 4.07 4.26
V_2: -3.71 -3.62 -3.37 -2.87 -1.99 -1.18 -0.64 -0.16 2.03 2.72 2.98 3.33 3.47 4.10 4.26 4.31
0.5 of the way from Γ to X: -3.69 -3.65 -3.39 -2.88 -2.09 -1.23 -0.59 -0.02 2.38 2.96 2.99 3.24 3.54 3.62 4.09 4.28
0.5 of the way from Y to Γ: -3.70 -3.65 -3.38 -2.87 -2.07 -1.20 -0.49 -0.12 2.10 2.90 3.02 3.27 3.48 3.88 4.15 4.29
0.5 of the way from Γ to Z: -3.68 -3.66 -3.41 -2.88 -2.08 -1.20 -0.56 -0.03 2.38 2.99 3.01 3.27 3.53 3.65 4.12 4.21
0.5 of the way from R_2 to Γ: -3.69 -3.66 -3.37 -2.86 -2.07 -1.19 -0.56 -0.11 1.98 2.96 3.04 3.31 3.52 3.86 4.19 4.28
0.5 of the way from Γ to T_2: -3.70 -3.66 -3.38 -2.86 -2.07 -1.21 -0.50 -0.11 2.09 2.88 3.01 3.31 3.45 3.88 4.15 4.28
0.5 of the way from U_2 to Γ: -3.69 -3.66 -3.38 -2.87 -2.09 -1.22 -0.61 -0.02 2.35 2.97 2.99 3.25 3.58 3.66 4.09 4.25
0.5 of the way from Γ to V_2: -3.69 -3.63 -3.38 -2.87 -2.07 -1.23 -0.52 -0.09 2.09 2.94 3.01 3.29 3.43 3.90 4.10 4.30
The density of states per eV and atom, smeared by 0.1 eV, against the energy in eV from the valence top. An orbital's share counts only what lies in the atoms' spheres. Energies with no states are left out. Columns: total, F p, Cs p, Cs d, Po p, Po d.
-8.0: 0.10 0.02 0.06 0.00 0.00 0.00
-7.8: 1.03 0.15 0.65 0.00 0.03 0.00
-7.6: 2.03 0.21 1.41 0.00 0.03 0.00
-7.4: 1.93 0.15 1.45 0.00 0.01 0.00
-7.2: 0.88 0.05 0.69 0.00 0.00 0.00
-7.0: 0.03 0.00 0.03 0.00 0.00 0.00
-6.8: 0.15 0.08 0.01 0.00 0.02 0.00
-6.6: 1.03 0.53 0.14 0.00 0.15 0.00
-6.4: 1.13 0.55 0.20 0.00 0.16 0.00
-6.2: 0.45 0.23 0.06 0.00 0.07 0.00
-6.0: 0.22 0.11 0.02 0.00 0.03 0.00
-5.8: 0.11 0.07 0.00 0.00 0.01 0.00
-5.6: 0.37 0.23 0.01 0.00 0.05 0.00
-5.4: 0.03 0.02 0.00 0.00 0.00 0.00
-5.2: 0.25 0.18 0.00 0.00 0.00 0.00
-5.0: 0.88 0.63 0.02 0.00 0.01 0.01
-4.8: 1.79 1.30 0.08 0.00 0.01 0.04
-4.6: 1.96 1.43 0.10 0.00 0.02 0.04
-4.4: 2.16 1.62 0.08 0.01 0.02 0.01
-4.2: 2.02 1.53 0.10 0.00 0.01 0.01
-4.0: 2.19 1.71 0.08 0.00 0.01 0.00
-3.8: 1.56 1.23 0.05 0.00 0.01 0.01
-3.6: 0.70 0.55 0.01 0.00 0.01 0.01
-3.4: 0.41 0.28 0.01 0.00 0.02 0.01
-3.2: 0.08 0.05 0.00 0.00 0.01 0.00
-3.0: 0.15 0.11 0.00 0.00 0.01 0.00
-2.8: 0.33 0.23 0.01 0.00 0.01 0.00
-2.6: 0.01 0.01 0.00 0.00 0.00 0.00
-2.2: 0.15 0.03 0.00 0.00 0.06 0.00
-2.0: 0.32 0.07 0.00 0.00 0.14 0.00
-1.8: 0.02 0.00 0.00 0.00 0.01 0.00
-1.4: 0.07 0.01 0.00 0.00 0.03 0.00
-1.2: 0.39 0.06 0.00 0.00 0.15 0.00
-1.0: 0.05 0.01 0.00 0.00 0.02 0.00
-0.8: 0.04 0.00 0.00 0.00 0.02 0.00
-0.6: 0.35 0.03 0.00 0.00 0.14 0.00
-0.4: 0.12 0.01 0.00 0.00 0.05 0.00
-0.2: 0.23 0.02 0.00 0.00 0.10 0.00
0.0: 0.24 0.02 0.00 0.00 0.11 0.00
0.2: 0.01 0.00 0.00 0.00 0.01 0.00
1.8: 0.03 0.00 0.00 0.00 0.01 0.00
2.0: 0.26 0.02 0.00 0.00 0.11 0.00
2.2: 0.11 0.01 0.00 0.00 0.04 0.00
2.4: 0.09 0.01 0.00 0.00 0.04 0.00
2.6: 0.05 0.01 0.00 0.00 0.02 0.00
2.8: 0.24 0.04 0.00 0.00 0.10 0.00
3.0: 0.66 0.11 0.00 0.00 0.27 0.01
3.2: 0.38 0.07 0.00 0.00 0.15 0.01
3.4: 0.45 0.08 0.00 0.00 0.18 0.01
3.6: 0.31 0.06 0.00 0.00 0.13 0.01
3.8: 0.17 0.03 0.00 0.00 0.08 0.00
4.0: 0.34 0.06 0.00 0.00 0.16 0.00
4.2: 0.61 0.11 0.00 0.01 0.29 0.01
4.4: 0.28 0.05 0.00 0.00 0.14 0.00
4.6: 0.02 0.00 0.00 0.00 0.00 0.00
4.8: 0.02 0.00 0.00 0.00 0.00 0.00
5.0: 0.07 0.00 0.00 0.00 0.01 0.00
5.2: 0.19 0.01 0.00 0.01 0.02 0.00
5.4: 0.24 0.01 0.00 0.02 0.02 0.00
5.6: 0.19 0.01 0.00 0.02 0.01 0.00
5.8: 0.14 0.01 0.00 0.02 0.01 0.00
6.0: 0.17 0.01 0.00 0.02 0.01 0.00
6.2: 0.29 0.01 0.00 0.04 0.01 0.01
6.4: 0.39 0.02 0.00 0.06 0.02 0.01
6.6: 0.43 0.02 0.00 0.08 0.02 0.01
6.8: 0.59 0.03 0.01 0.12 0.02 0.01
7.0: 0.72 0.04 0.01 0.17 0.02 0.01
7.2: 0.83 0.04 0.01 0.21 0.02 0.01
7.4: 0.86 0.05 0.01 0.22 0.03 0.01
7.6: 0.76 0.04 0.01 0.21 0.03 0.01
7.8: 0.82 0.04 0.01 0.22 0.03 0.02
8.0: 0.76 0.04 0.01 0.21 0.03 0.02

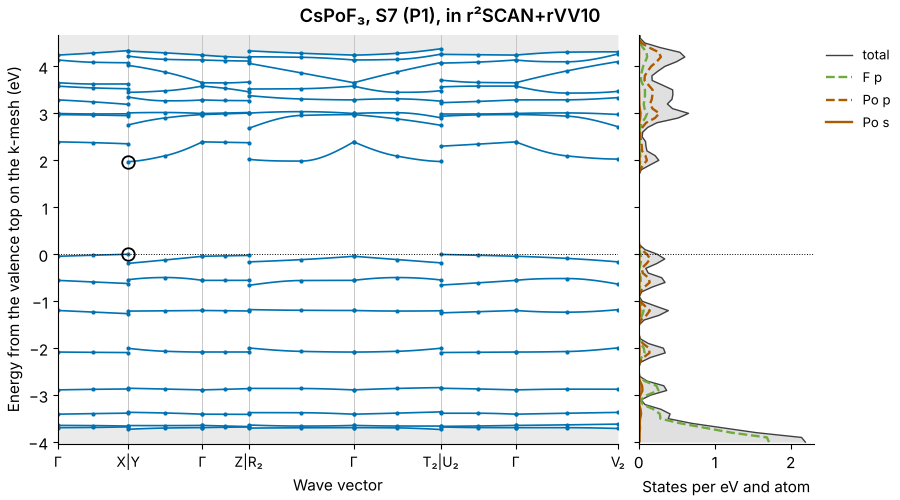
Bands and density of states of S7, in its cell of 20 atoms. The gap is 1.97 eV and indirect. The valence top lies at X with most weight on Po p, and the conduction bottom at Y with most on Po p. Dots are calculated levels and lines join them in order of energy; only 16 bands round the valence top were kept, and any others lie in the grey areas. Rings mark the band edges.

S8, an ordered state, has 40 atoms in the cell that was calculated.
Its relaxation, from the learned potential's structure, with the volume in Å³/atom, the pressure in GPa, the largest force in eV/Å and the energy in meV/atom above the last step's:
25.723 -0.81 1.056 +13.20
25.212 -0.51 1.458 +13.34
25.423 -0.16 0.830 +13.54
25.140 -0.20 0.588 +11.51
24.564 +0.56 0.863 +12.41
25.003 +0.03 0.563 +10.10
25.063 -0.20 0.706 +10.14
24.887 -0.08 0.624 +9.94
24.830 +0.43 1.531 +13.19
24.888 -0.03 1.101 +9.88
24.917 -0.04 0.352 +7.17
24.913 -0.04 0.610 +7.59
24.712 +0.10 0.474 +7.00
24.760 +0.12 0.575 +6.89
24.767 -0.25 0.690 +7.59
24.717 -0.11 0.626 +5.63
24.557 +0.13 0.468 +5.10
24.690 -0.34 0.491 +4.35
24.539 +0.13 0.358 +3.34
24.504 +0.04 0.529 +3.42
24.548 -0.03 0.493 +2.99
24.558 -0.09 0.424 +2.57
24.494 +0.03 0.286 +1.56
24.586 -0.05 0.379 +1.64
24.512 +0.09 0.319 +0.89
24.575 -0.10 0.312 +0.77
24.556 -0.05 0.284 +0.53
24.556 -0.04 0.284 +0.62
25.050 -0.26 0.634 +2.15
24.427 +0.12 0.580 +2.84
24.577 +0.12 0.527 +2.02
24.528 +0.07 0.426 +1.29
24.508 +0.04 0.722 +2.08
24.885 -0.06 1.202 +5.43
24.448 +0.09 0.530 +2.00
24.624 0.00 0.356 +0.78
24.556 -0.06 0.278 0.00
25.050 -0.27 0.635 +1.57
24.364 +0.16 0.557 +2.13
24.593 +0.10 0.458 +1.38
24.431 +0.11 0.367 +0.76
24.787 -0.07 0.837 +2.99
24.484 +0.08 0.751 +2.65
24.516 +0.05 0.365 +0.78
24.583 +0.02 0.310 0.00
The relaxation didn't finish. Its last structure:
P1; a 9.380, b 9.422, c 12.041, α 67.7, β 88.6, γ 87.0
Cs 0.237 0.753 0.753
Cs 0.739 0.758 0.745
Cs 0.989 0.653 0.441
Cs 0.990 0.858 0.052
Cs 0.738 0.254 0.742
Cs 0.239 0.260 0.732
Cs 0.490 0.152 0.433
Cs 0.487 0.357 0.047
Po 0.850 0.344 0.242
Po 0.110 0.160 0.241
Po 0.990 0.396 0.956
Po 0.365 0.851 0.246
Po 0.629 0.669 0.242
Po 0.489 0.617 0.530
Po 0.487 0.908 0.963
Po 0.991 0.106 0.525
F 0.989 0.315 0.552
F 0.767 0.415 0.920
F 0.995 0.867 0.566
F 0.211 0.416 0.918
F 0.269 0.599 0.565
F 0.986 0.632 0.932
F 0.710 0.598 0.567
F 0.991 0.197 0.914
F 0.511 0.465 0.245
F 0.962 0.546 0.242
F 0.488 0.519 0.714
F 0.989 0.496 0.771
F 0.487 0.816 0.571
F 0.267 0.928 0.923
F 0.492 0.380 0.557
F 0.712 0.927 0.926
F 0.767 0.087 0.561
F 0.483 0.149 0.917
F 0.211 0.086 0.562
F 0.489 0.698 0.935
F 0.700 0.180 0.237
F 0.779 0.832 0.249
F 0.988 0.024 0.709
F 0.490 0.989 0.776
Cs has 6 or 12 F at 2.94–3.48 Å; Po has 0 to 5 F at 2.05–2.25 Å.
By those neighbours, the Cs polyhedra share corners, edges and faces with one another and form a three-dimensional network; no two Po share an anion. All the bonds between cations and anions together form isolated groups and a three-dimensional network.

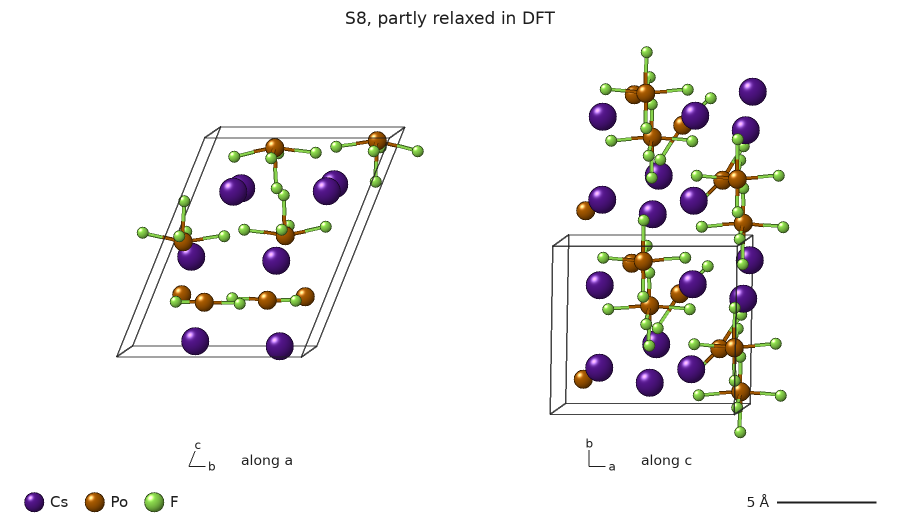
S8, partly relaxed in DFT, seen along a (left) and along c (right), with its conventional cell outlined. The bonds of Cs are left out.

Volume 24.58 Å³/atom. Energy +22.4 meV/atom above DFT's lowest, where the learned potential had +1.8 above its own lowest of these.
On the final k-mesh, 3×3×2, the largest force is 0.312 eV/Å.
The gap is 1.24 eV, and the smallest direct one 1.26 eV.
The valence top lies at k = (0.000, 0.000, 0.000) in the calculated cell's axes, and is, by the weights at the k-mesh's own edge, 78% Po p and 17% F p. Its inverse masses along x, y and z are 0.64, 0.55 and 0.09 per electron mass.
The conduction bottom lies at k = (0.333, 0.333, 0.000) in the calculated cell's axes, and is, by the weights at the k-mesh's own edge, 75% Po p, 10% F p, 8% Po s and 5% Po d. Its inverse masses along x, y and z are 3.40, 3.91 and -0.01 per electron mass.
The relaxation and the bands in r²SCAN+rVV10 took 18196 s on 16 CPU cores (AMD EPYC), not counting earlier runs of it.
In our DFT code, on that code's own k-mesh, r²SCAN without rVV10 gives a gap of 1.26 eV and the hybrid with 31.8% exact exchange 2.88 eV. That share is 1/ε∞, with ε∞ = 3.15 from r²SCAN's linear response for S39, since this one's own ε∞ wasn't calculated. Adding the shift gives 2.86 eV.
The density of states per eV and atom, smeared by 0.1 eV, against the energy in eV from the valence top. An orbital's share counts only what lies in the atoms' spheres. Energies with no states are left out. Columns: total, F p, Cs p, Cs d, Po p.
-7.8: 0.05 0.01 0.03 0.00 0.00
-7.6: 0.95 0.15 0.58 0.00 0.03
-7.4: 2.34 0.28 1.58 0.00 0.04
-7.2: 1.97 0.16 1.46 0.00 0.02
-7.0: 0.67 0.04 0.53 0.00 0.00
-6.8: 0.05 0.02 0.02 0.00 0.01
-6.6: 0.62 0.31 0.10 0.00 0.09
-6.4: 1.37 0.64 0.27 0.00 0.19
-6.2: 0.79 0.40 0.11 0.00 0.12
-6.0: 0.18 0.10 0.01 0.00 0.03
-5.4: 0.04 0.03 0.00 0.00 0.01
-5.2: 0.47 0.30 0.01 0.00 0.05
-5.0: 0.92 0.65 0.02 0.00 0.02
-4.8: 1.19 0.87 0.06 0.00 0.00
-4.6: 1.80 1.31 0.11 0.00 0.02
-4.4: 1.82 1.32 0.08 0.00 0.03
-4.2: 2.04 1.53 0.11 0.00 0.01
-4.0: 1.48 1.15 0.06 0.00 0.01
-3.8: 1.96 1.54 0.05 0.00 0.03
-3.6: 0.87 0.62 0.03 0.00 0.04
-3.4: 0.84 0.60 0.03 0.00 0.02
-3.2: 0.96 0.70 0.03 0.00 0.02
-3.0: 0.52 0.38 0.01 0.00 0.01
-2.8: 0.11 0.08 0.00 0.00 0.00
-2.4: 0.01 0.00 0.00 0.00 0.00
-2.2: 0.14 0.05 0.00 0.00 0.04
-2.0: 0.09 0.03 0.00 0.00 0.03
-1.8: 0.01 0.00 0.00 0.00 0.00
-1.6: 0.13 0.03 0.00 0.00 0.05
-1.4: 0.05 0.01 0.00 0.00 0.02
-1.2: 0.12 0.02 0.00 0.00 0.05
-1.0: 0.28 0.06 0.00 0.00 0.09
-0.8: 0.20 0.04 0.00 0.00 0.07
-0.6: 0.24 0.02 0.00 0.00 0.10
-0.4: 0.37 0.03 0.00 0.00 0.16
-0.2: 0.21 0.02 0.00 0.00 0.09
0.0: 0.14 0.02 0.00 0.00 0.06
0.2: 0.01 0.00 0.00 0.00 0.00
1.2: 0.06 0.00 0.00 0.00 0.03
1.4: 0.02 0.00 0.00 0.00 0.01
1.6: 0.01 0.00 0.00 0.00 0.00
1.8: 0.12 0.01 0.00 0.00 0.05
2.0: 0.04 0.00 0.00 0.00 0.02
2.6: 0.04 0.01 0.00 0.00 0.02
2.8: 0.31 0.06 0.00 0.00 0.12
3.0: 0.36 0.07 0.00 0.00 0.13
3.2: 0.40 0.07 0.00 0.00 0.15
3.4: 0.68 0.12 0.00 0.00 0.25
3.6: 0.41 0.07 0.00 0.00 0.15
3.8: 0.26 0.04 0.00 0.00 0.12
4.0: 0.25 0.04 0.00 0.00 0.12
4.2: 0.35 0.06 0.00 0.00 0.17
4.4: 0.56 0.09 0.00 0.01 0.28
4.6: 0.12 0.02 0.00 0.00 0.06
4.8: 0.01 0.00 0.00 0.00 0.00
5.0: 0.03 0.00 0.00 0.00 0.00
5.2: 0.11 0.00 0.00 0.00 0.01
5.4: 0.09 0.00 0.00 0.00 0.00
5.6: 0.02 0.00 0.00 0.00 0.00
5.8: 0.12 0.00 0.00 0.01 0.00
6.0: 0.35 0.01 0.00 0.05 0.02
6.2: 0.40 0.02 0.00 0.06 0.02
6.4: 0.49 0.02 0.01 0.07 0.03
6.6: 0.50 0.03 0.01 0.07 0.03
6.8: 0.50 0.03 0.01 0.08 0.03
7.0: 0.56 0.03 0.01 0.11 0.02
7.2: 0.60 0.03 0.01 0.13 0.02
7.4: 0.59 0.03 0.01 0.14 0.02
7.6: 0.68 0.03 0.01 0.18 0.02
7.8: 0.60 0.03 0.01 0.17 0.02
8.0: 0.78 0.04 0.01 0.23 0.02

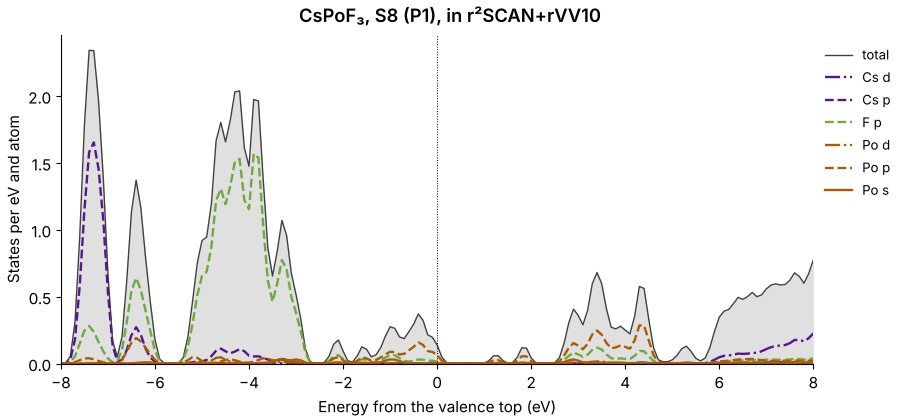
Density of states of S8, smeared by 0.1 eV. The gap on the k-mesh is 1.24 eV. The valence top has most weight on Po p, and the conduction bottom on Po p. No bands along a path were calculated for this cell of 40 atoms.
